# The electronic structure of Si3SnHgSe9, state by state (part 2 of 2)

The nominal charges in Si3SnHgSe9 are Si +4, Sn +4, Hg +2 and Se -2. A search with a learned interatomic potential found its low states, of which a few were chosen to stand for the rest. The states were relaxed in DFT (VASP 6.6.1, r²SCAN+rVV10, PAW, a cutoff of 600 eV, no spin-orbit coupling and no U), keeping their symmetry. They were picked by the potential's energies, as the lowest states of the close polymorphs and of some unlike ones, with samples of the orderings, so some low states are left out. The relaxations used a coarser k-mesh than the final energies and bands. A structure is given by its space group, its conventional cell in Å and degrees, and one atom of each site, with its Wyckoff position and fractional coordinates. Wave vectors and meshes refer to the primitive cell that was calculated, which isn't always the one printed. An atom's neighbours are those within 1.2 times the distance of its nearest, with each distance scaled by the two atoms' covalent radii, and any within the sum of those radii.

F3-183, an ordering of polymorph F3, has 56 atoms in the cell that was calculated.
Relaxed:
P1; a 9.498, b 11.087, c 16.181, α 96.9, β 107.0, γ 101.7
Si 0.118 0.875 0.145
Si 0.243 0.940 0.562
Si 0.272 0.786 0.354
Si 0.211 0.714 0.643
Si 0.890 0.538 0.045
Si 0.618 0.375 0.146
Si 0.749 0.436 0.565
Si 0.901 0.148 0.859
Si 0.772 0.286 0.354
Si 0.118 0.474 0.969
Si 0.724 0.209 0.646
Si 0.389 0.039 0.043
Sn 0.236 0.542 0.434
Sn 0.381 0.621 0.855
Sn 0.633 0.974 0.959
Sn 0.732 0.040 0.433
Hg 0.433 0.452 0.295
Hg 0.082 0.047 0.708
Hg 0.927 0.955 0.291
Hg 0.574 0.519 0.707
Se 0.325 0.817 0.228
Se 0.155 0.698 0.769
Se 0.215 0.517 0.585
Se 0.157 0.901 0.014
Se 0.273 0.977 0.430
Se 0.349 0.611 0.005
Se 0.424 0.863 0.653
Se 0.397 0.057 0.905
Se 0.051 0.639 0.329
Se 0.094 0.460 0.105
Se 0.414 0.415 0.788
Se 0.237 0.135 0.619
Se 0.887 0.730 0.116
Se 0.262 0.336 0.365
Se 0.465 0.711 0.433
Se 0.029 0.792 0.554
Se 0.076 0.055 0.203
Se 0.637 0.769 0.870
Se 0.826 0.316 0.228
Se 0.684 0.197 0.777
Se 0.722 0.010 0.585
Se 0.657 0.402 0.015
Se 0.775 0.477 0.433
Se 0.880 0.140 0.994
Se 0.933 0.360 0.655
Se 0.911 0.549 0.908
Se 0.550 0.140 0.328
Se 0.591 0.960 0.107
Se 0.938 0.965 0.803
Se 0.729 0.625 0.624
Se 0.388 0.230 0.117
Se 0.756 0.836 0.360
Se 0.963 0.209 0.433
Se 0.539 0.281 0.556
Se 0.583 0.554 0.208
Se 0.128 0.295 0.886
Si has 4 Se at 2.25–2.32 Å; Sn has 4 Se at 2.51–2.58 Å; Hg has 2 Se at 2.48–2.50 Å.
By those neighbours, the Si polyhedra share corners and edges with one another and form sheets; the Sn polyhedra share corners with one another and form isolated groups; no two Hg share an anion. All the bonds between cations and anions together form a three-dimensional network.
Volume 27.96 Å³/atom. Energy +10.2 meV/atom above DFT's lowest, where the learned potential had +14.3 above its own lowest of these.
On the final k-mesh, 3×2×2, the largest force is 0.021 eV/Å.
The gap is 1.89 eV, and the smallest direct one 1.93 eV.
The valence top lies at k = (0.333, 0.500, 0.000) in the calculated cell's axes, and is 94% Se p. Its inverse masses along x, y and z are 0.18, 0.35 and 0.10 per electron mass.
The conduction bottom lies at k = (0.000, 0.000, 0.000) in the calculated cell's axes, and is 54% Se p, 19% Sn s and 12% Se s. Its inverse masses along x, y and z are 1.79, 1.72 and 1.26 per electron mass.
The relaxation and the bands in r²SCAN+rVV10 took 12522 s on 16 CPU cores (AMD EPYC), not counting earlier runs of it.
In our DFT code, on that code's own k-mesh, r²SCAN without rVV10 gives a gap of 1.89 eV and the hybrid with 15.1% exact exchange 2.76 eV. That share is 1/ε∞, with ε∞ = 6.63 from r²SCAN's linear response for F2-1, since this one's own ε∞ wasn't calculated. Adding the shift gives 2.76 eV.

F3-37, an ordering of polymorph F3, has 56 atoms in the cell that was calculated.
Relaxed:
P1; a 9.582, b 11.055, c 16.131, α 76.5, β 72.8, γ 78.3
Si 0.035 0.874 0.857
Si 0.317 0.939 0.434
Si 0.459 0.627 0.147
Si 0.088 0.793 0.644
Si 0.418 0.708 0.356
Si 0.150 0.543 0.964
Si 0.681 0.054 0.562
Si 0.820 0.442 0.433
Si 0.960 0.122 0.151
Si 0.582 0.287 0.634
Si 0.917 0.209 0.359
Si 0.667 0.036 0.956
Sn 0.200 0.542 0.569
Sn 0.339 0.970 0.041
Sn 0.528 0.377 0.854
Sn 0.831 0.467 0.045
Hg 0.866 0.470 0.707
Hg 0.635 0.023 0.293
Hg 0.372 0.958 0.708
Hg 0.132 0.530 0.292
Se 0.910 0.823 0.771
Se 0.588 0.695 0.224
Se 0.363 0.509 0.417
Se 0.862 0.893 0.988
Se 0.164 0.982 0.567
Se 0.613 0.622 0.011
Se 0.218 0.857 0.348
Se 0.516 0.061 0.093
Se 0.281 0.644 0.671
Se 0.017 0.468 0.894
Se 0.380 0.439 0.208
Se 0.388 0.128 0.368
Se 0.233 0.729 0.888
Se 0.099 0.340 0.640
Se 0.975 0.715 0.566
Se 0.519 0.786 0.441
Se 0.137 0.053 0.800
Se 0.250 0.762 0.129
Se 0.397 0.312 0.757
Se 0.089 0.185 0.229
Se 0.843 0.018 0.430
Se 0.340 0.401 0.000
Se 0.658 0.478 0.565
Se 0.114 0.125 0.013
Se 0.729 0.366 0.341
Se 0.998 0.563 0.102
Se 0.773 0.132 0.652
Se 0.524 0.965 0.890
Se 0.882 0.934 0.209
Se 0.892 0.633 0.375
Se 0.757 0.217 0.878
Se 0.614 0.862 0.622
Se 0.481 0.205 0.551
Se 0.022 0.289 0.441
Se 0.632 0.581 0.787
Se 0.749 0.256 0.132
Si has 4 Se at 2.26–2.32 Å; Sn has 4 Se at 2.51–2.58 Å; Hg has 2 Se at 2.47–2.50 Å.
By those neighbours, the Si polyhedra share corners and edges with one another and form isolated groups; no two Sn share an anion; no two Hg share an anion. All the bonds between cations and anions together form a three-dimensional network.
Volume 28.05 Å³/atom. Energy +7.0 meV/atom above DFT's lowest, where the learned potential had +11.4 above its own lowest of these.
On the final k-mesh, 3×2×2, the largest force is 0.028 eV/Å.
The gap is 1.80 eV, and the smallest direct one 1.82 eV.
The valence top lies at k = (0.333, 0.500, 0.000) in the calculated cell's axes, and is 93% Se p. Its inverse masses along x, y and z are 0.16, 0.40 and 0.41 per electron mass.
The conduction bottom lies at k = (0.000, 0.000, 0.000) in the calculated cell's axes, and is 56% Se p, 20% Sn s and 11% Se s. Its inverse masses along x, y and z are 1.88, 1.76 and 0.64 per electron mass.
The relaxation and the bands in r²SCAN+rVV10 took 13333 s on 16 CPU cores (AMD EPYC), not counting earlier runs of it.
In our DFT code, on that code's own k-mesh, r²SCAN without rVV10 gives a gap of 1.75 eV and the hybrid with 15.1% exact exchange 2.63 eV. That share is 1/ε∞, with ε∞ = 6.63 from r²SCAN's linear response for F2-1, since this one's own ε∞ wasn't calculated. Adding the shift gives 2.68 eV.

F3-6, an ordering of polymorph F3, has 56 atoms in the cell that was calculated.
Relaxed:
P-1; a 9.567, b 11.283, c 15.972, α 75.3, β 73.0, γ 78.0
Si 2i 0.182 0.560 0.567
Si 2i 0.044 0.857 0.855
Si 2i 0.319 0.943 0.435
Si 2i 0.087 0.787 0.640
Si 2i 0.420 0.716 0.363
Si 2i 0.152 0.531 0.964
Sn 2i 0.470 0.617 0.148
Sn 2i 0.324 0.970 0.043
Hg 2i 0.865 0.480 0.702
Hg 2i 0.625 0.045 0.292
Se 2i 0.913 0.810 0.770
Se 2i 0.604 0.691 0.239
Se 2i 0.344 0.527 0.434
Se 2i 0.888 0.865 0.992
Se 2i 0.161 0.976 0.569
Se 2i 0.654 0.604 0.997
Se 2i 0.228 0.868 0.343
Se 2i 0.493 0.051 0.108
Se 2i 0.276 0.632 0.659
Se 2i 0.011 0.458 0.900
Se 2i 0.374 0.414 0.221
Se 2i 0.380 0.135 0.376
Se 2i 0.243 0.710 0.883
Se 2i 0.107 0.372 0.626
Se 2i 0.983 0.713 0.555
Se 2i 0.523 0.796 0.445
Se 2i 0.136 0.038 0.800
Se 2i 0.232 0.766 0.130
Si has 4 Se at 2.26–2.31 Å; Sn has 4 Se at 2.52–2.57 Å; Hg has 2 Se at 2.47–2.50 Å.
By those neighbours, the Si polyhedra share corners and edges with one another and form isolated groups; the Sn polyhedra share corners and edges with one another and form isolated groups; no two Hg share an anion. All the bonds between cations and anions together form a three-dimensional network.
Volume 28.18 Å³/atom. Energy +4.8 meV/atom above DFT's lowest, where the learned potential had +8.8 above its own lowest of these.
On the final k-mesh, 3×2×2, the largest force is 0.017 eV/Å.
The gap is 1.93 eV, and the smallest direct one 2.00 eV.
The valence top lies at k = (0.333, 0.000, 0.500) in the calculated cell's axes, and is 92% Se p and 3% Hg d. Its inverse masses along x, y and z are 0.31, 0.23 and 0.39 per electron mass.
The conduction bottom lies at k = (0.000, 0.000, 0.000) in the calculated cell's axes, and is 53% Se p, 18% Sn s, 15% Se s and 3% Hg d. Its inverse masses along x, y and z are 1.84, 2.11 and 1.21 per electron mass.
The relaxation and the bands in r²SCAN+rVV10 took 17793 s on 16 CPU cores (Intel(R) Xeon(R) Processor).
In our DFT code, on that code's own k-mesh, r²SCAN without rVV10 gives a gap of 1.96 eV and the hybrid with 15.1% exact exchange 2.83 eV. That share is 1/ε∞, with ε∞ = 6.63 from r²SCAN's linear response for F2-1, since this one's own ε∞ wasn't calculated. Adding the shift gives 2.79 eV.

S105, an ordered state of polymorph S122, has 28 atoms in the cell that was calculated.
Relaxed:
P-1; a 6.949, b 8.313, c 14.921, α 85.8, β 85.4, γ 71.2
Si 2i 0.074 0.233 0.068
Si 2i 0.661 0.786 0.334
Si 2i 0.787 0.552 0.134
Sn 2i 0.948 0.012 0.270
Hg 1b 0.000 0.000 0.500
Hg 1h 0.500 0.500 0.500
Se 2i 0.566 0.595 0.259
Se 2i 0.284 0.187 0.939
Se 2i 0.497 0.796 0.473
Se 2i 0.877 0.576 0.841
Se 2i 0.972 0.795 0.627
Se 2i 0.435 0.941 0.727
Se 2i 0.830 0.040 0.876
Se 2i 0.008 0.708 0.340
Se 2i 0.727 0.345 0.058
Si has 4 Se at 2.26–2.30 Å; Sn has 4 Se at 2.52–2.58 Å; Hg has 2 Se at 2.46–2.49 Å.
By those neighbours, the Si polyhedra share corners and edges with one another and form isolated groups; no two Sn share an anion; no two Hg share an anion. All the bonds between cations and anions together form a three-dimensional network.
Volume 29.02 Å³/atom. Energy +5.4 meV/atom above DFT's lowest, where the learned potential had +7.8 above its own lowest of these.
On the final k-mesh, 4×3×2, the largest force is 0.055 eV/Å.
The gap is 1.96 eV, and the smallest direct one 2.03 eV.
The valence top lies at Y, and is 93% Se p. Its inverse masses along x, y and z are 0.64, 0.25 and 0.16 per electron mass.
The conduction bottom lies at Γ, and is 54% Se p, 19% Sn s, 13% Se s and 3% Hg d. Its inverse masses along x, y and z are 0.54, 2.31 and 1.18 per electron mass.
The relaxation and the bands in r²SCAN+rVV10 took 1112 s on 16 CPU cores (AMD EPYC).
In our DFT code, on that code's own k-mesh, r²SCAN without rVV10 gives a gap of 2.00 eV and the hybrid with 15.1% exact exchange 2.88 eV. That share is 1/ε∞, with ε∞ = 6.63 from r²SCAN's linear response for F2-1, since this one's own ε∞ wasn't calculated. Adding the shift gives 2.84 eV.

S107, an ordered state of polymorph S122, has 28 atoms in the cell that was calculated.
Relaxed:
P1; a 6.971, b 8.348, c 14.815, α 85.0, β 85.6, γ 70.4
Si 0.533 0.270 0.574
Si 0.150 0.834 0.834
Si 0.385 0.809 0.434
Si 0.255 0.593 0.637
Si 0.678 0.490 0.373
Si 0.431 0.031 0.771
Sn 0.814 0.257 0.159
Sn 0.508 0.028 0.230
Hg 0.457 0.033 0.995
Hg 0.990 0.553 0.992
Se 0.044 0.643 0.766
Se 0.907 0.463 0.251
Se 0.744 0.224 0.444
Se 0.004 0.845 0.977
Se 0.173 0.854 0.562
Se 0.963 0.266 0.997
Se 0.342 0.617 0.343
Se 0.409 0.844 0.129
Se 0.593 0.461 0.660
Se 0.527 0.199 0.856
Se 0.895 0.953 0.230
Se 0.287 0.082 0.377
Se 0.501 0.753 0.831
Se 0.620 0.998 0.635
Se 0.187 0.390 0.564
Se 0.731 0.696 0.450
Se 0.082 0.102 0.767
Se 0.427 0.333 0.154
Si has 4 Se at 2.25–2.31 Å; Sn has 4 Se at 2.52–2.59 Å; Hg has 2 Se at 2.46–2.50 Å.
By those neighbours, the Si polyhedra share corners and edges with one another and form chains; the Sn polyhedra share edges with one another and form isolated groups; no two Hg share an anion. All the bonds between cations and anions together form a three-dimensional network.
Volume 28.86 Å³/atom. Energy +5.9 meV/atom above DFT's lowest, where the learned potential had +7.8 above its own lowest of these.
On the final k-mesh, 4×3×2, the largest force is 0.024 eV/Å.
The gap is 2.03 eV, and the smallest direct one 2.08 eV.
The valence top lies at R, and is 94% Se p. Its inverse masses along x, y and z are 0.10, 0.07 and 0.46 per electron mass.
The conduction bottom lies at Γ, and is 49% Se p, 17% Se s, 14% Sn s, 6% Hg s and 5% Hg d. Its inverse masses along x, y and z are 1.77, 3.53 and 1.82 per electron mass.
The relaxation and the bands in r²SCAN+rVV10 took 5541 s on 16 CPU cores (AMD EPYC).
In our DFT code, on that code's own k-mesh, r²SCAN without rVV10 gives a gap of 2.07 eV and the hybrid with 15.1% exact exchange 2.95 eV. That share is 1/ε∞, with ε∞ = 6.63 from r²SCAN's linear response for F2-1, since this one's own ε∞ wasn't calculated. Adding the shift gives 2.91 eV.

S108, an ordered state, has 28 atoms in the cell that was calculated.
Its relaxation, from the learned potential's structure, with the volume in Å³/atom, the pressure in GPa, the largest force in eV/Å and the energy in meV/atom above the last step's:
26.664 +1.13 0.223 +14.36
27.200 +0.67 0.227 +12.61
27.580 -0.01 0.070 +11.47
27.616 -0.08 0.079 +11.25
27.659 -0.02 0.041 +11.11
27.708 0.00 0.027 +11.09
27.708 -0.06 0.113 +0.74
27.157 +0.28 0.115 +0.55
27.335 +0.02 0.055 +0.02
27.364 -0.07 0.130 +0.54
27.336 +0.01 0.051 +0.08
27.329 +0.04 0.015 0.00
Relaxed:
P1; a 6.703, b 6.731, c 19.763, α 81.4, β 83.9, γ 60.3
Si 0.837 0.711 0.905
Si 0.718 0.781 0.566
Si 0.481 0.067 0.809
Si 0.368 0.849 0.470
Si 0.402 0.596 0.319
Si 0.802 0.356 0.057
Sn 0.132 0.686 0.055
Sn 0.072 0.252 0.321
Hg 0.843 0.350 0.755
Hg 0.366 0.354 0.622
Se 0.775 0.025 0.615
Se 0.965 0.417 0.609
Se 0.362 0.797 0.588
Se 0.834 0.371 0.940
Se 0.501 0.034 0.926
Se 0.164 0.711 0.926
Se 0.430 0.417 0.761
Se 0.840 0.753 0.787
Se 0.235 0.989 0.766
Se 0.774 0.036 0.099
Se 0.489 0.661 0.100
Se 0.101 0.331 0.110
Se 0.369 0.537 0.436
Se 0.039 0.189 0.450
Se 0.705 0.854 0.448
Se 0.107 0.914 0.265
Se 0.718 0.625 0.277
Se 0.427 0.290 0.275
Si has 4 Se at 2.23–2.34 Å; Sn has 4 Se at 2.53–2.58 Å; Hg has 4 Se at 2.54–2.95 Å.
By those neighbours, the Si polyhedra share corners and edges with one another and form isolated groups; no two Sn share an anion; the Hg polyhedra share corners with one another and form chains. All the bonds between cations and anions together form sheets.

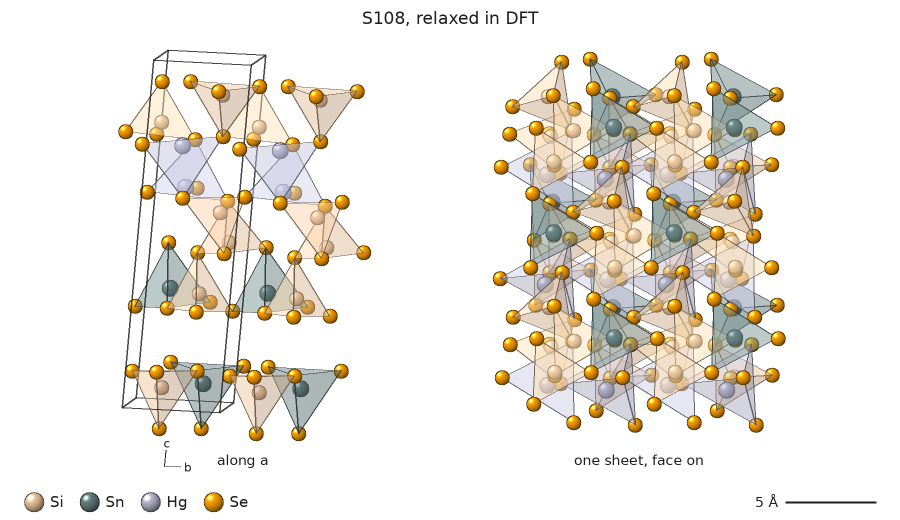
S108, relaxed in DFT, seen along a (left) and as one sheet, face on (right), with its conventional cell outlined. Polyhedra are drawn round Si, Sn and Hg.

Volume 27.33 Å³/atom. Energy +3.3 meV/atom above DFT's lowest, where the learned potential had +7.8 above its own lowest of these.
On the final k-mesh, 4×4×2, the largest force is 0.026 eV/Å.
The gap is 1.56 eV, and direct to within 0.005 eV.
The valence top lies at Γ, and is 89% Se p and 5% Hg d. Its inverse masses along x, y and z are 0.33, 0.00 and 0.02 per electron mass.
The conduction bottom lies at Γ, and is 50% Se p, 19% Se s, 17% Sn s, 5% Si s and 4% Hg s. Its inverse masses along x, y and z are 4.01, 3.93 and 2.16 per electron mass.
The relaxation and the bands in r²SCAN+rVV10 took 14381 s on 16 CPU cores (Intel(R) Xeon(R) Processor).
In our DFT code, on that code's own k-mesh, r²SCAN without rVV10 gives a gap of 1.59 eV and the hybrid with 15.1% exact exchange 2.41 eV. That share is 1/ε∞, with ε∞ = 6.63 from r²SCAN's linear response for F2-1, since this one's own ε∞ wasn't calculated. Adding the shift gives 2.38 eV.
The bands nearest the valence top, in eV from it:
Γ: -0.71 -0.66 -0.54 -0.50 -0.48 -0.30 -0.03 0.00 1.56 1.87 2.19 2.35 3.00 3.05 3.06 3.19
X: -0.70 -0.60 -0.58 -0.51 -0.48 -0.36 -0.04 0.00 1.68 1.78 2.19 2.35 2.98 3.02 3.07 3.17
Y: -0.90 -0.83 -0.82 -0.63 -0.43 -0.38 -0.27 -0.23 1.72 1.86 1.99 2.11 2.60 2.68 2.94 3.08
Z: -0.95 -0.86 -0.81 -0.68 -0.58 -0.53 -0.42 -0.19 1.80 1.91 2.07 2.46 2.77 2.92 3.03 3.08
R: -0.92 -0.87 -0.78 -0.68 -0.60 -0.54 -0.34 -0.31 1.82 1.90 2.18 2.29 2.79 2.87 3.04 3.09
T: -0.93 -0.83 -0.75 -0.70 -0.67 -0.52 -0.34 -0.30 1.84 1.89 2.18 2.31 2.82 2.86 2.99 3.19
U: -0.91 -0.85 -0.79 -0.67 -0.62 -0.53 -0.41 -0.20 1.76 1.95 2.06 2.47 2.74 2.90 3.00 3.13
V: -0.92 -0.89 -0.76 -0.58 -0.42 -0.39 -0.28 -0.25 1.76 1.81 2.01 2.10 2.55 2.80 2.90 3.03
0.5 of the way from Γ to X: -0.70 -0.64 -0.55 -0.51 -0.48 -0.33 -0.04 0.00 1.61 1.84 2.19 2.35 2.98 3.04 3.07 3.18
0.5 of the way from Y to Γ: -0.91 -0.84 -0.70 -0.61 -0.54 -0.45 -0.18 -0.12 2.04 2.08 2.48 2.57 2.84 2.92 3.11 3.18
0.5 of the way from Γ to Z: -0.87 -0.85 -0.72 -0.67 -0.61 -0.45 -0.35 -0.18 2.01 2.13 2.46 2.67 2.92 3.04 3.09 3.14
0.5 of the way from R to Γ: -0.90 -0.81 -0.76 -0.69 -0.61 -0.43 -0.38 -0.22 2.03 2.10 2.44 2.59 2.90 3.06 3.12 3.18
0.5 of the way from Γ to T: -0.89 -0.81 -0.76 -0.67 -0.60 -0.44 -0.38 -0.22 2.02 2.13 2.44 2.58 2.89 3.04 3.12 3.21
0.5 of the way from U to Γ: -0.86 -0.84 -0.73 -0.66 -0.64 -0.45 -0.35 -0.18 2.02 2.12 2.46 2.67 2.92 3.01 3.08 3.19
0.5 of the way from Γ to V: -0.91 -0.85 -0.71 -0.61 -0.54 -0.44 -0.18 -0.12 2.02 2.10 2.49 2.59 2.84 2.92 3.08 3.19
The density of states per eV and atom, smeared by 0.1 eV, against the energy in eV from the valence top. An orbital's share counts only what lies in the atoms' spheres. Energies with no states are left out. Columns: total, Si s, Si p, Se p, Se d, Hg d.
-8.0: 0.47 0.10 0.00 0.08 0.01 0.02
-7.8: 0.37 0.08 0.00 0.06 0.00 0.03
-7.6: 0.27 0.04 0.00 0.05 0.00 0.02
-7.4: 0.41 0.06 0.00 0.06 0.00 0.07
-7.2: 0.37 0.05 0.00 0.06 0.00 0.07
-7.0: 0.25 0.01 0.00 0.03 0.00 0.11
-6.8: 0.62 0.01 0.00 0.05 0.00 0.40
-6.6: 1.21 0.04 0.01 0.08 0.00 0.77
-6.4: 1.20 0.03 0.01 0.06 0.00 0.83
-6.2: 0.72 0.04 0.00 0.05 0.00 0.40
-6.0: 0.34 0.03 0.00 0.03 0.00 0.16
-5.8: 0.06 0.00 0.00 0.01 0.00 0.02
-5.4: 0.02 0.00 0.00 0.00 0.00 0.00
-5.2: 0.17 0.00 0.01 0.04 0.00 0.01
-5.0: 0.33 0.00 0.02 0.09 0.00 0.02
-4.8: 0.42 0.00 0.04 0.12 0.00 0.01
-4.6: 0.65 0.00 0.06 0.20 0.00 0.02
-4.4: 0.72 0.00 0.07 0.23 0.01 0.02
-4.2: 0.65 0.00 0.06 0.21 0.00 0.01
-4.0: 0.65 0.00 0.06 0.22 0.00 0.01
-3.8: 0.54 0.00 0.05 0.19 0.00 0.00
-3.6: 0.50 0.00 0.04 0.18 0.00 0.01
-3.4: 0.59 0.00 0.04 0.21 0.00 0.01
-3.2: 0.59 0.00 0.04 0.22 0.00 0.01
-3.0: 0.55 0.00 0.03 0.21 0.00 0.01
-2.8: 0.63 0.00 0.04 0.25 0.00 0.01
-2.6: 0.85 0.00 0.04 0.34 0.00 0.01
-2.4: 0.63 0.00 0.03 0.27 0.00 0.01
-2.2: 0.56 0.00 0.02 0.24 0.00 0.00
-2.0: 0.69 0.00 0.02 0.30 0.00 0.01
-1.8: 0.69 0.00 0.02 0.31 0.00 0.01
-1.6: 0.75 0.00 0.01 0.34 0.00 0.01
-1.4: 0.81 0.00 0.01 0.38 0.00 0.01
-1.2: 0.91 0.00 0.01 0.44 0.00 0.01
-1.0: 0.81 0.00 0.01 0.40 0.00 0.01
-0.8: 0.86 0.00 0.01 0.44 0.00 0.01
-0.6: 0.76 0.00 0.00 0.40 0.00 0.01
-0.4: 0.64 0.00 0.00 0.34 0.00 0.01
-0.2: 0.39 0.00 0.00 0.21 0.00 0.01
0.0: 0.08 0.00 0.00 0.04 0.00 0.00
1.6: 0.05 0.00 0.00 0.01 0.00 0.00
1.8: 0.31 0.00 0.00 0.10 0.01 0.00
2.0: 0.38 0.00 0.01 0.12 0.01 0.00
2.2: 0.31 0.01 0.01 0.09 0.01 0.00
2.4: 0.22 0.01 0.01 0.06 0.01 0.00
2.6: 0.34 0.02 0.01 0.08 0.01 0.00
2.8: 0.40 0.04 0.02 0.09 0.02 0.00
3.0: 0.59 0.07 0.02 0.14 0.02 0.00
3.2: 0.63 0.07 0.02 0.14 0.03 0.00
3.4: 0.52 0.05 0.02 0.12 0.02 0.00
3.6: 0.52 0.04 0.03 0.10 0.02 0.00
3.8: 0.55 0.03 0.04 0.10 0.03 0.00
4.0: 0.51 0.01 0.04 0.08 0.02 0.00
4.2: 0.50 0.01 0.04 0.08 0.02 0.00
4.4: 0.54 0.01 0.05 0.08 0.03 0.00
4.6: 0.55 0.01 0.05 0.08 0.03 0.00
4.8: 0.56 0.01 0.06 0.08 0.03 0.00
5.0: 0.63 0.01 0.07 0.10 0.04 0.00
5.2: 0.52 0.01 0.06 0.08 0.03 0.00
5.4: 0.58 0.01 0.06 0.09 0.04 0.00
5.6: 0.69 0.01 0.07 0.11 0.04 0.00
5.8: 0.76 0.01 0.08 0.12 0.05 0.00

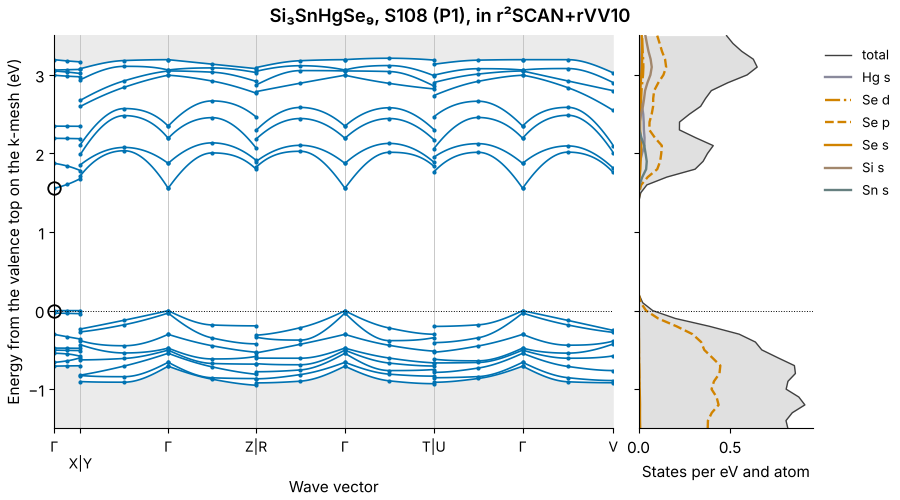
Bands and density of states of S108, in its cell of 28 atoms. The gap is 1.56 eV and direct. The valence top lies at Γ with most weight on Se p, and the conduction bottom at Γ with most on Se p. Dots are calculated levels and lines join them in order of energy; only 16 bands round the valence top were kept, and any others lie in the grey areas. Rings mark the band edges.

S122, an ordered state, has 28 atoms in the cell that was calculated.
Relaxed:
P1; a 6.870, b 8.344, c 14.972, α 84.6, β 85.4, γ 72.3
Si 0.544 0.266 0.579
Si 0.151 0.823 0.835
Si 0.384 0.819 0.432
Si 0.809 0.258 0.154
Si 0.268 0.590 0.636
Si 0.432 0.032 0.778
Sn 0.688 0.481 0.363
Sn 0.504 0.045 0.230
Hg 0.463 0.036 0.998
Hg 0.978 0.536 0.991
Se 0.054 0.630 0.763
Se 0.924 0.446 0.221
Se 0.757 0.199 0.454
Se 0.990 0.828 0.973
Se 0.185 0.852 0.563
Se 0.960 0.245 0.013
Se 0.311 0.638 0.343
Se 0.419 0.849 0.133
Se 0.608 0.466 0.658
Se 0.521 0.209 0.860
Se 0.892 0.993 0.225
Se 0.283 0.093 0.376
Se 0.501 0.756 0.838
Se 0.625 0.999 0.645
Se 0.199 0.384 0.565
Se 0.733 0.726 0.441
Se 0.083 0.092 0.771
Se 0.458 0.345 0.154
Si has 4 Se at 2.25–2.31 Å; Sn has 4 Se at 2.52–2.58 Å; Hg has 2 Se at 2.46–2.49 Å.
By those neighbours, the Si polyhedra share corners and edges with one another and form isolated groups and chains; no two Sn share an anion; no two Hg share an anion. All the bonds between cations and anions together form a three-dimensional network.
Volume 29.03 Å³/atom. Energy +6.0 meV/atom above DFT's lowest, where the learned potential had +8.0 above its own lowest of these.
On the final k-mesh, 4×3×2, the largest force is 0.076 eV/Å.
The gap is 1.83 eV, and the smallest direct one 1.93 eV.
The valence top lies at Z, and is 94% Se p. Its inverse masses along x, y and z are 0.06, 0.17 and 0.23 per electron mass.
The conduction bottom lies at X, and is 57% Se p, 24% Sn s, 5% Se s, 4% Se d and 4% Si s. Its inverse masses along x, y and z are 0.72, 0.89 and 0.27 per electron mass.
The relaxation and the bands in r²SCAN+rVV10 took 2447 s on 16 CPU cores (Intel(R) Xeon(R) Processor).
In our DFT code, on that code's own k-mesh, r²SCAN without rVV10 gives a gap of 1.90 eV and the hybrid with 15.1% exact exchange 2.79 eV. That share is 1/ε∞, with ε∞ = 6.63 from r²SCAN's linear response for F2-1, since this one's own ε∞ wasn't calculated. Adding the shift gives 2.71 eV.

S1300, an ordered state, has 28 atoms in the cell that was calculated.
Relaxed:
P1; a 6.402, b 6.601, c 21.762, α 83.2, β 88.6, γ 63.0
Si 0.946 0.720 0.082
Si 0.191 0.524 0.420
Si 0.051 0.436 0.202
Si 0.975 0.537 0.541
Si 0.816 0.727 0.693
Si 0.088 0.591 0.928
Sn 0.732 0.197 0.941
Sn 0.150 0.090 0.692
Hg 0.618 0.276 0.263
Hg 0.305 0.997 0.362
Se 0.508 0.180 0.412
Se 0.117 0.768 0.331
Se 0.842 0.516 0.446
Se 0.250 0.621 0.018
Se 0.845 0.437 0.117
Se 0.101 0.757 0.172
Se 0.396 0.106 0.215
Se 0.629 0.047 0.046
Se 0.839 0.481 0.290
Se 0.010 0.928 0.868
Se 0.731 0.591 0.933
Se 0.349 0.302 0.879
Se 0.694 0.814 0.591
Se 0.073 0.169 0.576
Se 0.268 0.633 0.510
Se 0.542 0.022 0.740
Se 0.830 0.402 0.748
Se 0.178 0.689 0.715
Si has 4 Se at 2.25–2.31 Å; Sn has 4 Se at 2.52–2.59 Å; Hg has 2 Se at 2.47–2.49 Å.
By those neighbours, the Si polyhedra share corners and edges with one another and form isolated groups; no two Sn share an anion; no two Hg share an anion. All the bonds between cations and anions together form sheets.
Volume 29.05 Å³/atom. Energy +21.4 meV/atom above DFT's lowest, where the learned potential had +26.9 above its own lowest of these.
On the final k-mesh, 4×4×1, the largest force is 0.060 eV/Å.
The gap is 1.61 eV, and the smallest direct one 1.72 eV.
The valence top lies at V_2, and is 93% Se p and 4% Hg d. Its inverse masses along x, y and z are 0.68, 0.26 and 0.22 per electron mass.
The conduction bottom lies at U_2, and is 61% Se p, 25% Sn s, 4% Se s and 3% Se d. Its inverse masses along x, y and z are 1.01, 0.68 and 0.19 per electron mass.
The relaxation and the bands in r²SCAN+rVV10 took 11534 s on 16 CPU cores (Intel(R) Xeon(R) Processor).
In our DFT code, on that code's own k-mesh, r²SCAN without rVV10 gives a gap of 1.79 eV and the hybrid with 15.1% exact exchange 2.66 eV. That share is 1/ε∞, with ε∞ = 6.63 from r²SCAN's linear response for F2-1, since this one's own ε∞ wasn't calculated. Adding the shift gives 2.48 eV.

S1881, an ordered state, has 56 atoms in the cell that was calculated.
Relaxed:
P1; a 7.378, b 12.649, c 16.617, α 87.2, β 87.0, γ 73.7
Si 0.450 0.895 0.188
Si 0.443 0.397 0.182
Si 0.558 0.097 0.823
Si 0.552 0.602 0.813
Si 0.508 0.710 0.606
Si 0.491 0.295 0.389
Si 0.478 0.811 0.399
Si 0.948 0.899 0.184
Si 0.010 0.708 0.599
Si 0.992 0.291 0.396
Si 0.027 0.185 0.601
Si 0.977 0.814 0.394
Sn 0.523 0.194 0.603
Sn 0.937 0.408 0.187
Sn 0.052 0.108 0.822
Sn 0.059 0.590 0.809
Hg 0.737 0.509 0.995
Hg 0.750 0.004 0.005
Hg 0.255 0.491 0.002
Hg 0.264 0.998 0.009
Se 0.365 0.565 0.121
Se 0.736 0.287 0.142
Se 0.519 0.171 0.946
Se 0.384 0.974 0.806
Se 0.476 0.257 0.747
Se 0.445 0.370 0.513
Se 0.490 0.824 0.064
Se 0.259 0.710 0.856
Se 0.798 0.184 0.363
Se 0.583 0.549 0.682
Se 0.630 0.434 0.875
Se 0.854 0.067 0.578
Se 0.172 0.923 0.421
Se 0.200 0.816 0.636
Se 0.415 0.454 0.311
Se 0.549 0.649 0.477
Se 0.524 0.741 0.273
Se 0.640 0.015 0.203
Se 0.859 0.589 0.108
Se 0.267 0.285 0.145
Se 0.015 0.168 0.966
Se 0.852 0.975 0.802
Se 0.971 0.272 0.721
Se 0.953 0.347 0.526
Se 0.988 0.835 0.058
Se 0.730 0.713 0.851
Se 0.298 0.183 0.364
Se 0.091 0.538 0.661
Se 0.131 0.410 0.890
Se 0.319 0.066 0.580
Se 0.671 0.924 0.420
Se 0.707 0.817 0.634
Se 0.909 0.461 0.334
Se 0.051 0.651 0.468
Se 0.022 0.745 0.267
Se 0.143 0.014 0.205
Si has 4 Se at 2.25–2.37 Å; Sn has 4 Se at 2.52–2.58 Å; Hg has 2 Se at 2.49–2.51 Å.
By those neighbours, the Si polyhedra share corners with one another and form isolated groups and chains; no two Sn share an anion; no two Hg share an anion. All the bonds between cations and anions together form sheets.
Volume 26.52 Å³/atom. Energy +20.8 meV/atom above DFT's lowest, where the learned potential had +35.7 above its own lowest of these.
On the final k-mesh, 4×2×2, the largest force is 0.056 eV/Å.
The gap is 0.88 eV, and the smallest direct one 0.89 eV.
The valence top lies at k = (0.000, 0.000, 0.500) in the calculated cell's axes, and is 90% Se p and 4% Hg d. Its inverse masses along x, y and z are 3.27, 0.33 and 0.17 per electron mass.
The conduction bottom lies at k = (0.000, 0.000, 0.000) in the calculated cell's axes, and is 43% Se p, 19% Sn s, 18% Se s, 9% Si s and 3% Se d. Its inverse masses along x, y and z are 5.50, 2.74 and 2.11 per electron mass.
The relaxation and the bands in r²SCAN+rVV10 took 10597 s on 16 CPU cores (AMD EPYC), not counting earlier runs of it.
In our DFT code, on that code's own k-mesh, r²SCAN without rVV10 gives a gap of 0.93 eV and the hybrid with 15.1% exact exchange 1.75 eV. That share is 1/ε∞, with ε∞ = 6.63 from r²SCAN's linear response for F2-1, since this one's own ε∞ wasn't calculated. Adding the shift gives 1.70 eV.

S42, an ordered state, has 56 atoms in the cell that was calculated.
The relaxation didn't finish. Its last structure:
P1; a 6.713, b 11.953, c 19.536, α 92.4, β 94.6, γ 90.5
Si 0.774 0.360 0.064
Si 0.239 0.141 0.402
Si 0.536 0.465 0.309
Si 0.574 0.149 0.553
Si 0.412 0.338 0.966
Si 0.239 0.177 0.819
Si 0.273 0.863 0.067
Si 0.740 0.640 0.403
Si 0.037 0.965 0.310
Si 0.076 0.648 0.554
Si 0.901 0.837 0.975
Si 0.239 0.487 0.819
Sn 0.734 0.003 0.822
Sn 0.081 0.317 0.548
Sn 0.733 0.664 0.820
Sn 0.585 0.817 0.551
Hg 0.980 0.348 0.243
Hg 0.735 0.067 0.129
Hg 0.481 0.846 0.245
Hg 0.226 0.571 0.126
Se 0.357 0.036 0.105
Se 0.980 0.229 0.113
Se 0.439 0.348 0.084
Se 0.579 0.480 0.427
Se 0.076 0.305 0.418
Se 0.573 0.144 0.437
Se 0.224 0.119 0.285
Se 0.618 0.300 0.262
Se 0.725 0.011 0.268
Se 0.897 0.153 0.599
Se 0.928 0.495 0.597
Se 0.436 0.301 0.605
Se 0.239 0.175 0.936
Se 0.736 0.999 0.952
Se 0.741 0.331 0.946
Se 0.086 0.328 0.769
Se 0.545 0.172 0.776
Se 0.080 0.018 0.775
Se 0.853 0.532 0.107
Se 0.480 0.731 0.114
Se 0.943 0.847 0.093
Se 0.078 0.982 0.428
Se 0.578 0.804 0.420
Se 0.074 0.645 0.438
Se 0.724 0.621 0.286
Se 0.121 0.798 0.266
Se 0.225 0.512 0.266
Se 0.399 0.652 0.599
Se 0.430 0.996 0.598
Se 0.940 0.798 0.608
Se 0.723 0.676 0.950
Se 0.250 0.498 0.936
Se 0.225 0.830 0.949
Se 0.582 0.830 0.757
Se 0.085 0.642 0.778
Se 0.538 0.489 0.772
Si has 4 Se at 2.22–2.32 Å; Sn has 4 Se at 2.53–2.58 Å; Hg has 3 or 4 Se at 2.55–3.07 Å (uncounted ones from 3.14).
By those neighbours, the Si polyhedra share corners and edges with one another and form isolated groups; the Sn polyhedra share corners with one another and form isolated groups; the Hg polyhedra share corners with one another and form chains. All the bonds between cations and anions together form sheets.
Volume 27.88 Å³/atom. Energy +5.1 meV/atom above DFT's lowest, where the learned potential had +5.8 above its own lowest of these.
On the final k-mesh, 4×2×2, the largest force is 0.144 eV/Å.
The gap is 1.63 eV, and direct.
The valence top lies at k = (0.000, 0.000, 0.000) in the calculated cell's axes, and is 90% Se p and 5% Hg d. Its inverse masses along x, y and z are 0.40, -0.19 and 0.07 per electron mass.
The conduction bottom lies at k = (0.000, 0.000, 0.000) in the calculated cell's axes, and is 53% Se p, 18% Sn s, 17% Se s, 4% Si s and 3% Hg s. Its inverse masses along x, y and z are 3.11, 3.58 and 1.44 per electron mass.
The relaxation and the bands in r²SCAN+rVV10 took 8724 s on 16 CPU cores (AMD EPYC), not counting earlier runs of it.
In our DFT code, on that code's own k-mesh, r²SCAN without rVV10 gives a gap of 1.67 eV and the hybrid with 15.1% exact exchange 2.49 eV. That share is 1/ε∞, with ε∞ = 6.63 from r²SCAN's linear response for F2-1, since this one's own ε∞ wasn't calculated. Adding the shift gives 2.46 eV.

S52, an ordered state, has 28 atoms in the cell that was calculated.
Its relaxation, from the learned potential's structure, with the volume in Å³/atom, the pressure in GPa, the largest force in eV/Å and the energy in meV/atom above the last step's:
26.574 +1.13 0.226 +3.18
27.109 +0.73 0.231 +1.44
27.530 0.00 0.062 +0.13
27.577 -0.10 0.119 +0.29
27.534 +0.03 0.027 -0.04
27.534 -0.04 0.118 -10.57
26.987 +0.31 0.120 -10.61
27.251 -0.01 0.061 -11.22
27.267 -0.03 0.064 -11.17
27.271 -0.01 0.065 -10.93
27.284 +0.09 0.114 -10.55
27.261 +0.09 0.079 -11.06
27.251 +0.09 0.157 +0.93
27.799 -0.27 0.153 +0.75
27.815 -0.12 0.065 +0.19
27.285 +0.20 0.105 +0.22
27.036 +0.34 0.102 +0.88
27.399 +0.10 0.057 +0.14
27.449 +0.06 0.030 0.00
The relaxation didn't finish. Its last structure:
P1; a 6.725, b 6.750, c 19.535, α 86.7, β 87.2, γ 60.3
Si 0.355 0.589 0.066
Si 0.468 0.920 0.404
Si 0.128 0.933 0.310
Si 0.749 0.603 0.556
Si 0.997 0.922 0.969
Si 0.028 0.239 0.818
Sn 0.698 0.911 0.820
Sn 0.422 0.261 0.551
Hg 0.477 0.348 0.242
Hg 0.993 0.315 0.133
Se 0.606 0.673 0.108
Se 0.403 0.249 0.113
Se 0.999 0.908 0.088
Se 0.137 0.914 0.428
Se 0.463 0.254 0.421
Se 0.792 0.597 0.440
Se 0.483 0.904 0.287
Se 0.069 0.678 0.261
Se 0.871 0.291 0.270
Se 0.052 0.275 0.598
Se 0.425 0.605 0.599
Se 0.745 0.899 0.609
Se 0.669 0.920 0.949
Se 0.001 0.251 0.935
Se 0.330 0.592 0.949
Se 0.733 0.244 0.763
Se 0.053 0.550 0.777
Se 0.340 0.929 0.773
Si has 4 Se at 2.22–2.33 Å; Sn has 4 Se at 2.53–2.57 Å; Hg has 4 Se at 2.56–3.05 Å.
By those neighbours, the Si polyhedra share corners and edges with one another and form isolated groups; no two Sn share an anion; the Hg polyhedra share corners with one another and form chains. All the bonds between cations and anions together form sheets.

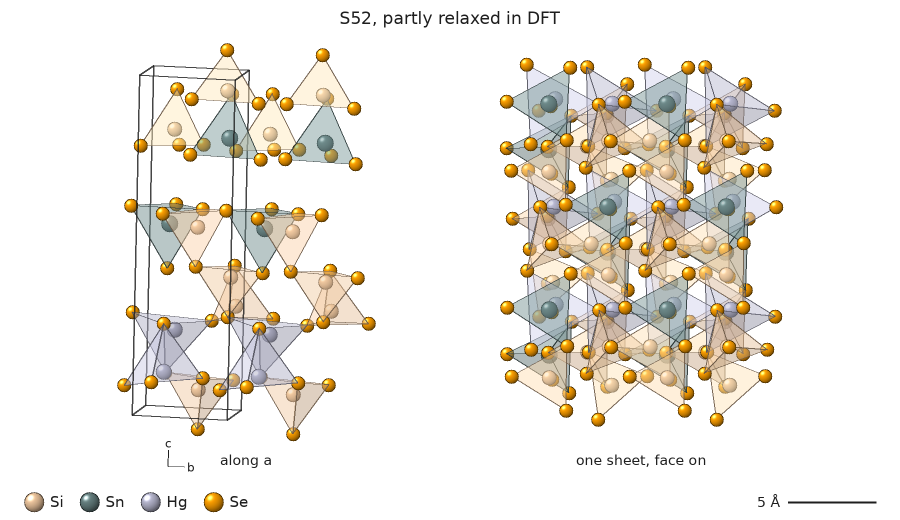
S52, partly relaxed in DFT, seen along a (left) and as one sheet, face on (right), with its conventional cell outlined. Polyhedra are drawn round Si, Sn and Hg.

Volume 27.45 Å³/atom. Energy +2.0 meV/atom above DFT's lowest, where the learned potential had +6.1 above its own lowest of these.
On the final k-mesh, 4×4×2, the largest force is 0.106 eV/Å.
The gap is 1.64 eV, and direct.
The valence top lies at Γ, and is 90% Se p and 5% Hg d. Its inverse masses along x, y and z are -0.37, -1.08 and 0.23 per electron mass.
The conduction bottom lies at Γ, and is 51% Se p, 18% Se s, 17% Sn s, 5% Si s and 4% Hg s. Its inverse masses along x, y and z are 3.85, 3.65 and 1.88 per electron mass.
The relaxation and the bands in r²SCAN+rVV10 took 3304 s on 16 CPU cores (AMD EPYC), not counting earlier runs of it.
In our DFT code, on that code's own k-mesh, r²SCAN without rVV10 gives a gap of 1.67 eV and the hybrid with 15.1% exact exchange 2.49 eV. That share is 1/ε∞, with ε∞ = 6.63 from r²SCAN's linear response for F2-1, since this one's own ε∞ wasn't calculated. Adding the shift gives 2.46 eV.
The bands nearest the valence top, in eV from it:
Γ: -0.56 -0.56 -0.48 -0.41 -0.40 -0.22 -0.02 0.00 1.64 1.96 2.29 2.39 3.05 3.13 3.15 3.35
X: -0.76 -0.70 -0.69 -0.54 -0.37 -0.32 -0.21 -0.15 1.88 1.93 2.09 2.23 2.80 2.85 3.04 3.10
Y: -0.58 -0.52 -0.49 -0.42 -0.40 -0.25 -0.04 -0.01 1.73 1.90 2.29 2.40 3.06 3.13 3.16 3.33
Z: -0.77 -0.74 -0.62 -0.60 -0.52 -0.45 -0.31 -0.10 1.89 2.08 2.18 2.47 2.87 2.97 3.20 3.25
R: -0.86 -0.83 -0.70 -0.52 -0.46 -0.40 -0.28 -0.25 1.82 2.06 2.34 2.41 2.88 3.00 3.17 3.28
T: -0.76 -0.70 -0.66 -0.59 -0.53 -0.47 -0.29 -0.10 1.91 2.06 2.19 2.47 2.89 2.96 3.15 3.30
U: -0.83 -0.77 -0.71 -0.51 -0.49 -0.40 -0.28 -0.26 1.87 2.02 2.33 2.42 2.92 2.99 3.17 3.24
V: -0.78 -0.73 -0.65 -0.53 -0.36 -0.32 -0.21 -0.15 1.88 1.91 2.09 2.23 2.69 2.94 3.04 3.18
0.5 of the way from Γ to X: -0.79 -0.71 -0.60 -0.52 -0.46 -0.41 -0.14 -0.10 2.06 2.21 2.54 2.68 2.96 3.10 3.20 3.29
0.5 of the way from Y to Γ: -0.58 -0.53 -0.48 -0.41 -0.40 -0.23 -0.03 0.00 1.68 1.94 2.29 2.39 3.05 3.13 3.15 3.34
0.5 of the way from Γ to Z: -0.78 -0.70 -0.68 -0.58 -0.50 -0.39 -0.30 -0.10 2.06 2.21 2.54 2.68 3.04 3.11 3.20 3.36
0.5 of the way from R to Γ: -0.82 -0.76 -0.61 -0.56 -0.50 -0.38 -0.29 -0.17 2.07 2.20 2.49 2.64 2.98 3.17 3.21 3.37
0.5 of the way from Γ to T: -0.79 -0.69 -0.67 -0.57 -0.50 -0.38 -0.30 -0.10 2.08 2.19 2.55 2.68 3.04 3.09 3.16 3.39
0.5 of the way from U to Γ: -0.79 -0.74 -0.64 -0.53 -0.50 -0.38 -0.30 -0.18 2.07 2.20 2.50 2.63 3.01 3.14 3.23 3.37
0.5 of the way from Γ to V: -0.76 -0.75 -0.61 -0.50 -0.47 -0.40 -0.14 -0.10 2.05 2.22 2.54 2.67 2.98 3.09 3.23 3.28
The density of states per eV and atom, smeared by 0.1 eV, against the energy in eV from the valence top. An orbital's share counts only what lies in the atoms' spheres. Energies with no states are left out. Columns: total, Si s, Si p, Se p, Se d, Hg d.
-8.0: 0.28 0.06 0.00 0.05 0.00 0.01
-7.8: 0.52 0.12 0.00 0.09 0.01 0.03
-7.6: 0.25 0.05 0.00 0.04 0.00 0.02
-7.4: 0.33 0.05 0.00 0.05 0.00 0.04
-7.2: 0.42 0.06 0.00 0.07 0.00 0.07
-7.0: 0.29 0.03 0.00 0.04 0.00 0.07
-6.8: 0.46 0.01 0.00 0.03 0.00 0.30
-6.6: 0.92 0.03 0.01 0.06 0.00 0.58
-6.4: 1.29 0.04 0.01 0.07 0.00 0.86
-6.2: 0.99 0.03 0.00 0.05 0.00 0.64
-6.0: 0.46 0.03 0.00 0.04 0.00 0.20
-5.8: 0.17 0.01 0.00 0.02 0.00 0.07
-5.6: 0.01 0.00 0.00 0.00 0.00 0.00
-5.2: 0.07 0.00 0.00 0.02 0.00 0.00
-5.0: 0.25 0.00 0.01 0.06 0.00 0.02
-4.8: 0.39 0.00 0.03 0.11 0.00 0.02
-4.6: 0.58 0.00 0.06 0.18 0.00 0.01
-4.4: 0.72 0.00 0.07 0.23 0.01 0.02
-4.2: 0.59 0.00 0.06 0.19 0.00 0.01
-4.0: 0.64 0.00 0.06 0.21 0.00 0.01
-3.8: 0.61 0.00 0.06 0.21 0.00 0.01
-3.6: 0.51 0.00 0.05 0.18 0.00 0.01
-3.4: 0.57 0.00 0.04 0.20 0.00 0.01
-3.2: 0.58 0.00 0.04 0.21 0.00 0.01
-3.0: 0.57 0.00 0.04 0.22 0.00 0.01
-2.8: 0.59 0.00 0.04 0.23 0.00 0.01
-2.6: 0.71 0.00 0.04 0.28 0.00 0.01
-2.4: 0.74 0.00 0.04 0.31 0.00 0.01
-2.2: 0.64 0.00 0.03 0.27 0.00 0.01
-2.0: 0.61 0.00 0.02 0.27 0.00 0.01
-1.8: 0.66 0.00 0.02 0.29 0.00 0.01
-1.6: 0.73 0.00 0.01 0.33 0.00 0.01
-1.4: 0.83 0.00 0.01 0.38 0.00 0.01
-1.2: 0.86 0.00 0.01 0.41 0.00 0.01
-1.0: 0.83 0.00 0.01 0.40 0.00 0.01
-0.8: 0.84 0.00 0.01 0.42 0.00 0.01
-0.6: 0.85 0.00 0.00 0.45 0.00 0.01
-0.4: 0.77 0.00 0.00 0.41 0.00 0.01
-0.2: 0.53 0.00 0.00 0.28 0.00 0.01
0.0: 0.15 0.00 0.00 0.08 0.00 0.00
0.2: 0.01 0.00 0.00 0.00 0.00 0.00
1.6: 0.02 0.00 0.00 0.01 0.00 0.00
1.8: 0.16 0.00 0.00 0.05 0.00 0.00
2.0: 0.37 0.00 0.01 0.13 0.01 0.00
2.2: 0.37 0.00 0.01 0.12 0.01 0.00
2.4: 0.26 0.01 0.01 0.07 0.01 0.00
2.6: 0.26 0.01 0.01 0.07 0.01 0.00
2.8: 0.33 0.03 0.01 0.07 0.01 0.00
3.0: 0.49 0.05 0.02 0.11 0.02 0.00
3.2: 0.58 0.07 0.02 0.14 0.02 0.00
3.4: 0.63 0.06 0.03 0.14 0.03 0.00
3.6: 0.53 0.04 0.03 0.11 0.02 0.00
3.8: 0.55 0.03 0.03 0.10 0.03 0.00
4.0: 0.48 0.02 0.03 0.08 0.02 0.00
4.2: 0.48 0.01 0.04 0.08 0.02 0.00
4.4: 0.51 0.01 0.05 0.08 0.03 0.00
4.6: 0.60 0.01 0.05 0.09 0.03 0.00
4.8: 0.59 0.01 0.06 0.09 0.03 0.00
5.0: 0.58 0.01 0.06 0.09 0.04 0.00
5.2: 0.57 0.00 0.06 0.09 0.03 0.00
5.4: 0.53 0.01 0.06 0.09 0.03 0.00
5.6: 0.62 0.01 0.06 0.10 0.04 0.00
5.8: 0.71 0.01 0.08 0.11 0.05 0.00
6.0: 0.74 0.01 0.08 0.12 0.05 0.00

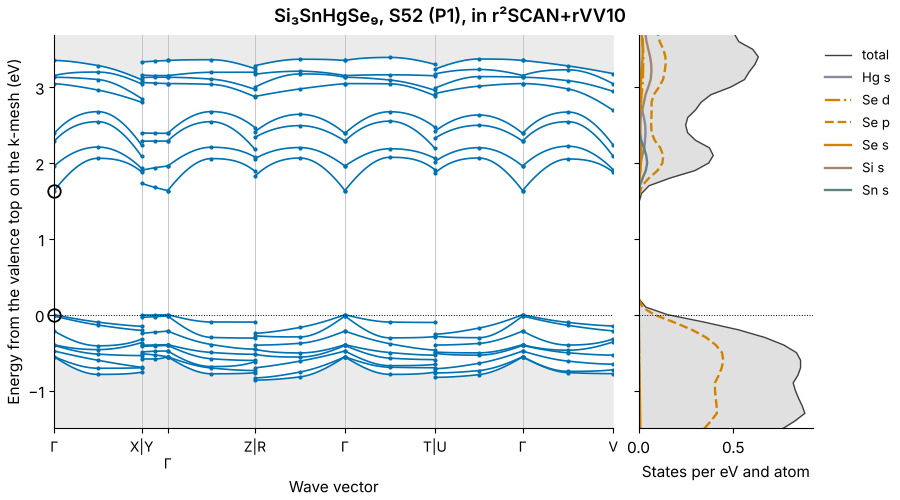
Bands and density of states of S52, in its cell of 28 atoms. The gap is 1.64 eV and direct. The valence top lies at Γ with most weight on Se p, and the conduction bottom at Γ with most on Se p. Dots are calculated levels and lines join them in order of energy; only 16 bands round the valence top were kept, and any others lie in the grey areas. Rings mark the band edges.

S57, an ordered state of polymorph S73, has 56 atoms in the cell that was calculated.
The relaxation didn't finish. Its last structure:
P1; a 6.691, b 12.004, c 20.317, α 106.0, β 95.7, γ 90.1
Si 0.897 0.178 0.935
Si 0.107 0.837 0.591
Si 0.798 0.879 0.689
Si 0.224 0.922 0.446
Si 0.233 0.559 0.028
Si 0.980 0.632 0.179
Si 0.397 0.678 0.934
Si 0.620 0.341 0.601
Si 0.299 0.379 0.693
Si 0.734 0.059 0.030
Si 0.482 0.133 0.182
Si 0.224 0.611 0.447
Sn 0.975 0.961 0.177
Sn 0.724 0.097 0.449
Sn 0.724 0.438 0.449
Sn 0.474 0.462 0.176
Hg 0.879 0.192 0.756
Hg 0.399 0.273 0.873
Hg 0.383 0.691 0.753
Hg 0.899 0.778 0.874
Se 0.178 0.110 0.890
Se 0.779 0.322 0.889
Se 0.690 0.013 0.912
Se 0.767 0.829 0.570
Se 0.775 0.168 0.580
Se 0.263 0.984 0.563
Se 0.144 0.896 0.709
Se 0.618 0.030 0.738
Se 0.238 0.225 0.733
Se 0.519 0.907 0.397
Se 0.057 0.049 0.396
Se 0.057 0.746 0.403
Se 0.917 0.573 0.063
Se 0.910 0.906 0.047
Se 0.400 0.733 0.052
Se 0.650 0.010 0.234
Se 0.154 0.805 0.223
Se 0.683 0.652 0.226
Se 0.681 0.613 0.890
Se 0.279 0.822 0.888
Se 0.193 0.512 0.910
Se 0.282 0.332 0.574
Se 0.258 0.661 0.564
Se 0.784 0.491 0.578
Se 0.643 0.401 0.719
Se 0.118 0.532 0.740
Se 0.742 0.728 0.733
Se 0.058 0.437 0.396
Se 0.521 0.583 0.399
Se 0.540 0.243 0.397
Se 0.419 0.074 0.065
Se 0.411 0.406 0.046
Se 0.902 0.233 0.053
Se 0.146 0.509 0.231
Se 0.653 0.309 0.225
Se 0.183 0.152 0.228
Si has 4 Se at 2.23–2.33 Å; Sn has 4 Se at 2.53–2.58 Å; Hg has 3 Se at 2.53–2.91 Å.
By those neighbours, the Si polyhedra share corners and edges with one another and form isolated groups; the Sn polyhedra share corners with one another and form isolated groups; the Hg polyhedra share corners with one another and form chains. All the bonds between cations and anions together form sheets.
Volume 27.87 Å³/atom. Energy +5.8 meV/atom above DFT's lowest, where the learned potential had +6.2 above its own lowest of these.
On the final k-mesh, 4×2×2, the largest force is 0.142 eV/Å.
The gap is 1.59 eV, and direct.
The valence top lies at k = (0.000, 0.000, 0.000) in the calculated cell's axes, and is 91% Se p and 3% Hg d. Its inverse masses along x, y and z are 0.00, -0.56 and 0.33 per electron mass.
The conduction bottom lies at k = (0.000, 0.000, 0.000) in the calculated cell's axes, and is 54% Se p, 20% Sn s, 15% Se s and 3% Si s. Its inverse masses along x, y and z are 2.88, 3.39 and 1.50 per electron mass.
The relaxation and the bands in r²SCAN+rVV10 took 16396 s on 16 CPU cores (Intel(R) Xeon(R) Processor), not counting earlier runs of it.
In our DFT code, on that code's own k-mesh, r²SCAN without rVV10 gives a gap of 1.62 eV and the hybrid with 15.1% exact exchange 2.44 eV. That share is 1/ε∞, with ε∞ = 6.63 from r²SCAN's linear response for F2-1, since this one's own ε∞ wasn't calculated. Adding the shift gives 2.41 eV.

S58, an ordered state, has 28 atoms in the cell that was calculated.
Its relaxation, from the learned potential's structure, with the volume in Å³/atom, the pressure in GPa, the largest force in eV/Å and the energy in meV/atom above the last step's:
26.578 +1.13 0.226 +14.46
27.113 +0.72 0.230 +12.72
27.579 +0.04 0.065 +11.75
27.513 -0.09 0.074 +11.45
27.506 0.00 0.035 +11.28
27.506 -0.07 0.117 +0.54
26.959 +0.28 0.115 +0.53
27.255 +0.02 0.028 0.00
Relaxed:
P1; a 6.691, b 6.723, c 19.699, α 91.9, β 95.9, γ 119.6
Si 0.762 0.439 0.097
Si 0.765 0.590 0.436
Si 0.445 0.140 0.193
Si 0.449 0.594 0.532
Si 0.985 0.384 0.946
Si 0.535 0.956 0.683
Sn 0.204 0.299 0.681
Sn 0.657 0.718 0.949
Hg 0.831 0.885 0.253
Hg 0.393 0.970 0.373
Se 0.806 0.312 0.386
Se 0.003 0.927 0.395
Se 0.402 0.558 0.414
Se 0.749 0.766 0.079
Se 0.422 0.100 0.075
Se 0.072 0.427 0.062
Se 0.411 0.818 0.238
Se 0.819 0.459 0.216
Se 0.211 0.246 0.234
Se 0.642 0.063 0.903
Se 0.271 0.352 0.902
Se 0.967 0.675 0.894
Se 0.464 0.932 0.566
Se 0.126 0.270 0.552
Se 0.794 0.604 0.554
Se 0.575 0.294 0.726
Se 0.261 0.677 0.737
Se 0.867 0.960 0.726
Si has 4 Se at 2.22–2.34 Å; Sn has 4 Se at 2.53–2.58 Å; Hg has 4 Se at 2.56–2.93 Å.
By those neighbours, the Si polyhedra share corners and edges with one another and form isolated groups; no two Sn share an anion; the Hg polyhedra share corners with one another and form chains. All the bonds between cations and anions together form sheets.

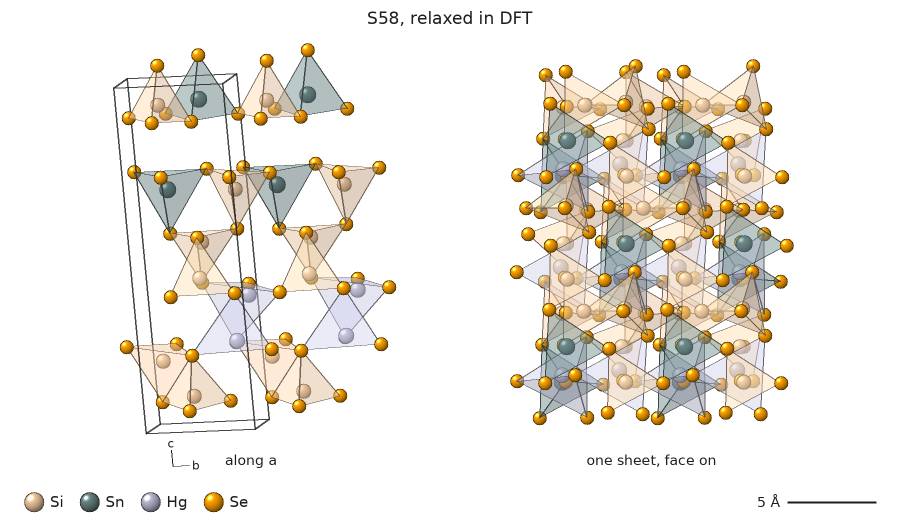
S58, relaxed in DFT, seen along a (left) and as one sheet, face on (right), with its conventional cell outlined. Polyhedra are drawn round Si, Sn and Hg.

Volume 27.26 Å³/atom. Energy +1.8 meV/atom above DFT's lowest, where the learned potential had +6.3 above its own lowest of these.
On the final k-mesh, 4×4×2, the largest force is 0.029 eV/Å.
The gap is 1.53 eV, and the smallest direct one 1.54 eV.
The valence top lies at Y, and is 89% Se p and 5% Hg d. Its inverse masses along x, y and z are -0.38, -0.99 and 0.14 per electron mass.
The conduction bottom lies at Γ, and is 51% Se p, 18% Se s, 17% Sn s, 5% Si s and 3% Hg s. Its inverse masses along x, y and z are 3.88, 4.01 and 1.79 per electron mass.
The relaxation and the bands in r²SCAN+rVV10 took 9302 s on 16 CPU cores (Intel(R) Xeon(R) Processor).
In our DFT code, on that code's own k-mesh, r²SCAN without rVV10 gives a gap of 1.57 eV and the hybrid with 15.1% exact exchange 2.38 eV. That share is 1/ε∞, with ε∞ = 6.63 from r²SCAN's linear response for F2-1, since this one's own ε∞ wasn't calculated. Adding the shift gives 2.35 eV.
The bands nearest the valence top, in eV from it:
Γ: -0.63 -0.60 -0.49 -0.44 -0.42 -0.23 -0.01 -0.01 1.53 1.92 2.18 2.35 3.01 3.04 3.11 3.21
X: -0.88 -0.86 -0.75 -0.61 -0.57 -0.42 -0.36 -0.28 1.77 1.94 2.23 2.30 2.83 2.89 3.04 3.20
Y: -0.66 -0.54 -0.52 -0.45 -0.41 -0.27 -0.02 0.00 1.62 1.85 2.19 2.35 2.92 3.10 3.14 3.24
Z: -0.84 -0.80 -0.74 -0.64 -0.53 -0.47 -0.36 -0.16 1.74 1.86 2.20 2.44 2.79 2.94 3.06 3.23
R: -0.82 -0.76 -0.71 -0.64 -0.42 -0.34 -0.28 -0.20 1.77 1.91 1.99 2.13 2.68 2.79 3.04 3.06
T: -0.85 -0.82 -0.67 -0.63 -0.52 -0.47 -0.37 -0.16 1.72 1.88 2.21 2.44 2.74 2.94 3.12 3.19
U: -0.82 -0.77 -0.70 -0.63 -0.41 -0.35 -0.28 -0.21 1.79 1.87 2.06 2.12 2.62 2.90 3.02 3.08
V: -0.96 -0.90 -0.73 -0.65 -0.55 -0.41 -0.35 -0.28 1.77 1.96 2.22 2.30 2.82 2.90 3.08 3.20
0.5 of the way from Γ to X: -0.86 -0.77 -0.70 -0.65 -0.55 -0.43 -0.35 -0.20 1.99 2.12 2.46 2.61 2.95 3.01 3.18 3.33
0.5 of the way from Y to Γ: -0.64 -0.58 -0.50 -0.45 -0.41 -0.25 -0.01 0.00 1.57 1.89 2.19 2.35 2.95 3.10 3.14 3.20
0.5 of the way from Γ to Z: -0.87 -0.74 -0.68 -0.64 -0.54 -0.44 -0.33 -0.13 1.97 2.16 2.48 2.65 2.90 3.07 3.17 3.28
0.5 of the way from R to Γ: -0.86 -0.79 -0.64 -0.54 -0.48 -0.43 -0.16 -0.12 1.99 2.13 2.46 2.64 2.88 3.05 3.18 3.23
0.5 of the way from Γ to T: -0.87 -0.75 -0.66 -0.62 -0.56 -0.42 -0.33 -0.13 1.98 2.16 2.49 2.65 2.91 3.05 3.15 3.27
0.5 of the way from U to Γ: -0.83 -0.80 -0.63 -0.55 -0.48 -0.44 -0.16 -0.13 1.99 2.13 2.47 2.64 2.88 3.04 3.15 3.27
0.5 of the way from Γ to V: -0.84 -0.81 -0.71 -0.65 -0.54 -0.43 -0.35 -0.19 1.99 2.12 2.45 2.60 2.93 3.07 3.17 3.33
The density of states per eV and atom, smeared by 0.1 eV, against the energy in eV from the valence top. An orbital's share counts only what lies in the atoms' spheres. Energies with no states are left out. Columns: total, Si s, Si p, Se p, Se d, Hg d.
-8.0: 0.37 0.08 0.00 0.06 0.00 0.01
-7.8: 0.45 0.10 0.00 0.08 0.01 0.03
-7.6: 0.27 0.05 0.00 0.05 0.00 0.02
-7.4: 0.34 0.05 0.00 0.05 0.00 0.05
-7.2: 0.43 0.06 0.00 0.07 0.00 0.08
-7.0: 0.20 0.02 0.00 0.03 0.00 0.06
-6.8: 0.47 0.01 0.00 0.04 0.00 0.29
-6.6: 1.11 0.03 0.01 0.08 0.00 0.69
-6.4: 1.30 0.03 0.01 0.07 0.00 0.90
-6.2: 0.88 0.04 0.00 0.05 0.00 0.54
-6.0: 0.39 0.03 0.00 0.04 0.00 0.19
-5.8: 0.10 0.01 0.00 0.01 0.00 0.05
-5.4: 0.01 0.00 0.00 0.00 0.00 0.00
-5.2: 0.13 0.00 0.01 0.03 0.00 0.01
-5.0: 0.31 0.00 0.02 0.08 0.00 0.02
-4.8: 0.44 0.00 0.04 0.13 0.00 0.02
-4.6: 0.61 0.00 0.06 0.19 0.00 0.01
-4.4: 0.70 0.00 0.07 0.22 0.01 0.02
-4.2: 0.64 0.00 0.06 0.20 0.00 0.01
-4.0: 0.64 0.00 0.06 0.21 0.00 0.01
-3.8: 0.59 0.00 0.06 0.21 0.00 0.01
-3.6: 0.49 0.00 0.04 0.18 0.00 0.01
-3.4: 0.56 0.00 0.04 0.20 0.00 0.01
-3.2: 0.64 0.00 0.04 0.24 0.00 0.01
-3.0: 0.53 0.00 0.03 0.20 0.00 0.01
-2.8: 0.60 0.00 0.04 0.24 0.00 0.01
-2.6: 0.76 0.00 0.04 0.31 0.00 0.01
-2.4: 0.69 0.00 0.03 0.29 0.00 0.01
-2.2: 0.56 0.00 0.02 0.24 0.00 0.01
-2.0: 0.67 0.00 0.02 0.29 0.00 0.01
-1.8: 0.70 0.00 0.02 0.31 0.00 0.01
-1.6: 0.71 0.00 0.01 0.32 0.00 0.01
-1.4: 0.88 0.00 0.01 0.41 0.00 0.01
-1.2: 0.85 0.00 0.01 0.41 0.00 0.01
-1.0: 0.80 0.00 0.01 0.39 0.00 0.01
-0.8: 0.86 0.00 0.01 0.44 0.00 0.01
-0.6: 0.80 0.00 0.00 0.42 0.00 0.01
-0.4: 0.70 0.00 0.00 0.38 0.00 0.01
-0.2: 0.45 0.00 0.00 0.24 0.00 0.01
0.0: 0.10 0.00 0.00 0.05 0.00 0.00
1.6: 0.06 0.00 0.00 0.02 0.00 0.00
1.8: 0.28 0.00 0.00 0.09 0.01 0.00
2.0: 0.32 0.00 0.00 0.11 0.01 0.00
2.2: 0.35 0.01 0.01 0.10 0.01 0.00
2.4: 0.23 0.01 0.01 0.06 0.01 0.00
2.6: 0.30 0.02 0.01 0.07 0.01 0.00
2.8: 0.35 0.03 0.01 0.07 0.01 0.00
3.0: 0.51 0.06 0.02 0.12 0.02 0.00
3.2: 0.63 0.07 0.02 0.15 0.03 0.00
3.4: 0.60 0.05 0.03 0.13 0.02 0.00
3.6: 0.52 0.04 0.03 0.11 0.02 0.00
3.8: 0.55 0.03 0.04 0.10 0.03 0.00
4.0: 0.49 0.02 0.03 0.08 0.02 0.00
4.2: 0.46 0.01 0.04 0.08 0.02 0.00
4.4: 0.53 0.01 0.05 0.08 0.03 0.00
4.6: 0.55 0.01 0.05 0.08 0.03 0.00
4.8: 0.59 0.01 0.06 0.09 0.03 0.00
5.0: 0.59 0.01 0.07 0.09 0.04 0.00
5.2: 0.55 0.01 0.06 0.09 0.03 0.00
5.4: 0.59 0.01 0.06 0.09 0.04 0.00
5.6: 0.65 0.01 0.07 0.11 0.04 0.00
5.8: 0.75 0.01 0.08 0.12 0.05 0.00

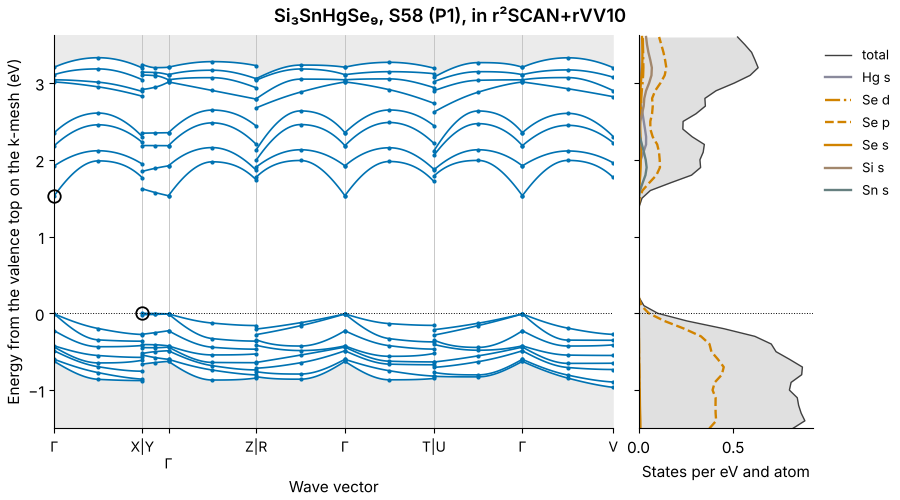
Bands and density of states of S58, in its cell of 28 atoms. The gap is 1.53 eV and indirect. The valence top lies at Y with most weight on Se p, and the conduction bottom at Γ with most on Se p. Dots are calculated levels and lines join them in order of energy; only 16 bands round the valence top were kept, and any others lie in the grey areas. Rings mark the band edges.

S618, an ordered state, has 28 atoms in the cell that was calculated.
Relaxed:
P-1; a 7.178, b 8.885, c 13.640, α 99.6, β 95.5, γ 106.1
Si 2i 0.569 0.310 0.085
Si 2i 0.191 0.759 0.333
Si 2i 0.302 0.505 0.128
Sn 2i 0.441 0.082 0.285
Hg 2i 0.243 0.474 0.577
Se 2i 0.099 0.498 0.248
Se 2i 0.756 0.308 0.957
Se 2i 0.067 0.748 0.480
Se 2i 0.369 0.439 0.819
Se 2i 0.575 0.668 0.605
Se 2i 0.922 0.077 0.755
Se 2i 0.333 0.879 0.848
Se 2i 0.525 0.866 0.368
Se 2i 0.236 0.245 0.046
Si has 4 Se at 2.27–2.30 Å; Sn has 4 Se at 2.50–2.56 Å; Hg has 2 Se at 2.48 Å.
By those neighbours, the Si polyhedra share corners and edges with one another and form isolated groups; no two Sn share an anion; no two Hg share an anion. All the bonds between cations and anions together form sheets.
Volume 29.10 Å³/atom. Energy +12.2 meV/atom above DFT's lowest, where the learned potential had +15.7 above its own lowest of these.
On the final k-mesh, 4×3×2, the largest force is 0.032 eV/Å.
The gap is 1.71 eV, and the smallest direct one 1.83 eV.
The valence top lies at T_2, and is 92% Se p. Its inverse masses along x, y and z are 0.53, 0.76 and 0.42 per electron mass.
The conduction bottom lies at V_2, and is 52% Se p, 23% Sn s, 8% Se s, 4% Se d and 3% Si s. Its inverse masses along x, y and z are 0.53, 1.22 and 0.15 per electron mass.
The relaxation and the bands in r²SCAN+rVV10 took 2840 s on 16 CPU cores (AMD EPYC).
In our DFT code, on that code's own k-mesh, r²SCAN without rVV10 gives a gap of 1.78 eV and the hybrid with 15.1% exact exchange 2.64 eV. That share is 1/ε∞, with ε∞ = 6.63 from r²SCAN's linear response for F2-1, since this one's own ε∞ wasn't calculated. Adding the shift gives 2.58 eV.

S64, an ordered state of polymorph S58, has 28 atoms in the cell that was calculated.
Its relaxation, from the learned potential's structure, with the volume in Å³/atom, the pressure in GPa, the largest force in eV/Å and the energy in meV/atom above the last step's:
26.599 +1.12 0.225 +14.41
27.134 +0.71 0.228 +12.71
27.593 +0.13 0.139 +11.59
27.585 -0.09 0.128 +11.56
27.481 -0.02 0.118 +11.67
27.452 +0.14 0.048 +11.22
27.548 +0.05 0.018 +11.15
27.548 -0.03 0.119 +0.63
27.000 +0.39 0.113 +0.57
27.259 +0.06 0.056 +0.08
27.298 +0.01 0.068 +0.07
27.240 +0.07 0.040 0.00
Relaxed:
P1; a 6.702, b 6.725, c 19.672, α 89.9, β 83.1, γ 60.3
Si 0.368 0.166 0.028
Si 0.821 0.288 0.443
Si 0.285 0.903 0.180
Si 0.049 0.025 0.594
Si 0.043 0.466 0.932
Si 0.358 0.038 0.688
Sn 0.616 0.231 0.178
Sn 0.146 0.629 0.447
Hg 0.984 0.653 0.753
Hg 0.428 0.720 0.869
Se 0.160 0.270 0.398
Se 0.536 0.597 0.398
Se 0.838 0.973 0.393
Se 0.356 0.846 0.063
Se 0.687 0.181 0.048
Se 0.025 0.501 0.049
Se 0.244 0.609 0.224
Se 0.567 0.910 0.233
Se 0.957 0.237 0.222
Se 0.009 0.791 0.886
Se 0.810 0.366 0.890
Se 0.411 0.140 0.909
Se 0.060 0.684 0.577
Se 0.391 0.021 0.570
Se 0.739 0.340 0.559
Se 0.401 0.311 0.736
Se 0.991 0.079 0.712
Se 0.598 0.694 0.728
Si has 4 Se at 2.22–2.33 Å; Sn has 4 Se at 2.53–2.58 Å; Hg has 4 Se at 2.57–3.00 Å.
By those neighbours, the Si polyhedra share corners and edges with one another and form isolated groups; no two Sn share an anion; the Hg polyhedra share corners with one another and form chains. All the bonds between cations and anions together form sheets.

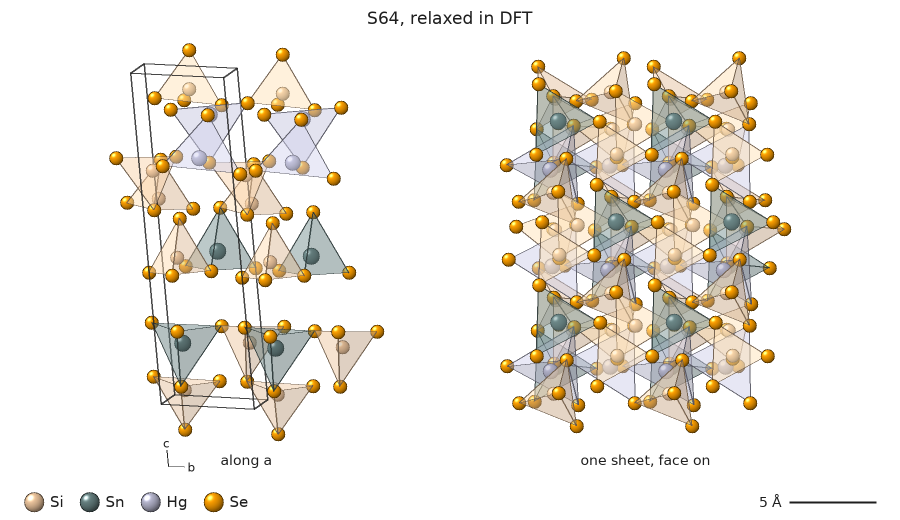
S64, relaxed in DFT, seen along a (left) and as one sheet, face on (right), with its conventional cell outlined. Polyhedra are drawn round Si, Sn and Hg.

Volume 27.24 Å³/atom. Energy +1.9 meV/atom above DFT's lowest, where the learned potential had +6.5 above its own lowest of these.
On the final k-mesh, 4×4×2, the largest force is 0.036 eV/Å.
The gap is 1.58 eV, and direct.
The valence top lies at Γ, and is 89% Se p and 5% Hg d. Its inverse masses along x, y and z are -0.36, -1.12 and -0.01 per electron mass.
The conduction bottom lies at Γ, and is 50% Se p, 19% Se s, 17% Sn s, 5% Si s and 4% Hg s. Its inverse masses along x, y and z are 4.20, 3.81 and 1.91 per electron mass.
The relaxation and the bands in r²SCAN+rVV10 took 9325 s on 16 CPU cores (AMD EPYC).
In our DFT code, on that code's own k-mesh, r²SCAN without rVV10 gives a gap of 1.62 eV and the hybrid with 15.1% exact exchange 2.43 eV. That share is 1/ε∞, with ε∞ = 6.63 from r²SCAN's linear response for F2-1, since this one's own ε∞ wasn't calculated. Adding the shift gives 2.40 eV.
The bands nearest the valence top, in eV from it:
Γ: -0.62 -0.56 -0.49 -0.43 -0.41 -0.22 -0.01 0.00 1.58 1.92 2.23 2.34 2.95 3.09 3.14 3.27
X: -0.60 -0.54 -0.50 -0.44 -0.41 -0.26 -0.03 0.00 1.68 1.85 2.22 2.34 2.96 3.09 3.13 3.21
Y: -0.80 -0.74 -0.72 -0.62 -0.55 -0.51 -0.34 -0.14 1.86 1.98 2.11 2.40 2.84 2.94 3.12 3.21
Z: -0.86 -0.79 -0.76 -0.56 -0.51 -0.42 -0.32 -0.29 1.81 1.90 2.26 2.37 2.82 3.01 3.04 3.21
R: -0.79 -0.78 -0.73 -0.57 -0.39 -0.36 -0.23 -0.17 1.81 1.85 2.02 2.19 2.67 2.78 3.04 3.14
T: -0.79 -0.76 -0.68 -0.62 -0.40 -0.36 -0.24 -0.17 1.82 1.86 2.03 2.16 2.69 2.87 2.99 3.08
U: -0.90 -0.83 -0.69 -0.54 -0.48 -0.46 -0.32 -0.28 1.79 1.92 2.27 2.37 2.88 2.96 3.12 3.17
V: -0.83 -0.75 -0.67 -0.61 -0.55 -0.52 -0.33 -0.14 1.84 1.97 2.13 2.40 2.81 2.94 3.14 3.23
0.2 of the way from Γ to X: -0.61 -0.56 -0.49 -0.43 -0.41 -0.22 -0.02 0.00 1.59 1.91 2.23 2.34 2.95 3.09 3.14 3.26
0.4 of the way from Γ to X: -0.61 -0.56 -0.49 -0.43 -0.41 -0.23 -0.02 0.00 1.61 1.90 2.23 2.34 2.95 3.09 3.14 3.25
0.6 of the way from Γ to X: -0.60 -0.56 -0.50 -0.43 -0.42 -0.24 -0.02 0.00 1.64 1.88 2.23 2.34 2.95 3.09 3.14 3.23
0.8 of the way from Γ to X: -0.60 -0.55 -0.50 -0.43 -0.42 -0.25 -0.03 0.00 1.67 1.86 2.22 2.34 2.96 3.09 3.13 3.22
0.2 of the way from Y to Γ: -0.88 -0.75 -0.73 -0.66 -0.52 -0.51 -0.36 -0.14 1.94 2.05 2.23 2.47 2.91 2.97 3.14 3.24
0.4 of the way from Y to Γ: -0.90 -0.76 -0.72 -0.67 -0.52 -0.43 -0.36 -0.14 2.03 2.15 2.45 2.60 2.98 3.05 3.14 3.30
0.6 of the way from Y to Γ: -0.73 -0.71 -0.65 -0.62 -0.49 -0.39 -0.24 -0.10 1.96 2.12 2.48 2.61 3.01 3.04 3.16 3.36
0.8 of the way from Y to Γ: -0.65 -0.59 -0.56 -0.52 -0.44 -0.28 -0.12 -0.02 1.73 2.00 2.33 2.44 2.98 3.08 3.14 3.31
0.2 of the way from Γ to Z: -0.68 -0.63 -0.54 -0.50 -0.45 -0.24 -0.17 -0.03 1.74 2.00 2.31 2.43 2.96 3.10 3.17 3.30
0.4 of the way from Γ to Z: -0.80 -0.74 -0.65 -0.55 -0.52 -0.35 -0.30 -0.14 1.99 2.11 2.44 2.58 2.93 3.11 3.20 3.31
0.6 of the way from Γ to Z: -0.88 -0.82 -0.71 -0.57 -0.54 -0.43 -0.36 -0.24 2.03 2.14 2.41 2.60 2.89 3.11 3.15 3.26
0.8 of the way from Γ to Z: -0.89 -0.83 -0.73 -0.58 -0.52 -0.42 -0.35 -0.28 1.90 2.01 2.30 2.47 2.84 3.04 3.09 3.22
0.2 of the way from R to Γ: -0.85 -0.76 -0.74 -0.58 -0.43 -0.39 -0.22 -0.17 1.92 1.97 2.15 2.34 2.71 2.83 3.08 3.16
0.4 of the way from R to Γ: -0.83 -0.79 -0.67 -0.58 -0.49 -0.42 -0.18 -0.14 2.04 2.12 2.44 2.60 2.82 2.96 3.13 3.26
0.6 of the way from R to Γ: -0.78 -0.76 -0.61 -0.51 -0.48 -0.38 -0.11 -0.07 1.97 2.12 2.52 2.58 2.95 3.08 3.19 3.27
0.8 of the way from R to Γ: -0.69 -0.64 -0.54 -0.45 -0.45 -0.29 -0.04 -0.02 1.74 2.00 2.35 2.43 2.96 3.09 3.16 3.27
0.2 of the way from Γ to T: -0.68 -0.62 -0.54 -0.46 -0.45 -0.30 -0.04 -0.02 1.74 1.99 2.35 2.43 2.96 3.09 3.16 3.30
0.4 of the way from Γ to T: -0.77 -0.74 -0.60 -0.52 -0.48 -0.40 -0.11 -0.07 1.98 2.11 2.52 2.57 2.94 3.10 3.19 3.32
0.6 of the way from Γ to T: -0.84 -0.77 -0.66 -0.59 -0.49 -0.44 -0.18 -0.14 2.05 2.11 2.43 2.59 2.82 3.01 3.13 3.22
0.8 of the way from Γ to T: -0.87 -0.75 -0.69 -0.61 -0.44 -0.39 -0.22 -0.18 1.93 1.97 2.16 2.33 2.73 2.91 3.02 3.13
0.2 of the way from U to Γ: -0.90 -0.84 -0.70 -0.59 -0.52 -0.43 -0.35 -0.28 1.88 2.03 2.31 2.46 2.90 2.98 3.16 3.23
0.4 of the way from U to Γ: -0.89 -0.87 -0.70 -0.58 -0.54 -0.42 -0.35 -0.24 2.02 2.17 2.41 2.59 2.92 3.04 3.16 3.31
0.6 of the way from U to Γ: -0.82 -0.78 -0.64 -0.54 -0.52 -0.35 -0.29 -0.14 1.99 2.13 2.43 2.58 2.93 3.08 3.19 3.32
0.8 of the way from U to Γ: -0.69 -0.64 -0.54 -0.50 -0.46 -0.24 -0.16 -0.02 1.75 2.00 2.31 2.44 2.95 3.09 3.17 3.28
0.2 of the way from Γ to V: -0.66 -0.60 -0.56 -0.51 -0.44 -0.28 -0.13 -0.02 1.73 2.00 2.33 2.44 3.00 3.08 3.14 3.29
0.4 of the way from Γ to V: -0.75 -0.69 -0.65 -0.60 -0.49 -0.39 -0.24 -0.11 1.96 2.12 2.48 2.61 3.02 3.08 3.13 3.31
0.6 of the way from Γ to V: -0.89 -0.74 -0.69 -0.64 -0.55 -0.44 -0.37 -0.15 2.03 2.15 2.45 2.60 2.99 3.05 3.15 3.29
0.8 of the way from Γ to V: -0.89 -0.76 -0.68 -0.64 -0.56 -0.50 -0.36 -0.15 1.92 2.05 2.24 2.47 2.88 2.99 3.14 3.29
The density of states per eV and atom, smeared by 0.1 eV, against the energy in eV from the valence top. An orbital's share counts only what lies in the atoms' spheres. Energies with no states are left out. Columns: total, Si s, Si p, Se p, Se d, Hg d.
-8.0: 0.34 0.07 0.00 0.06 0.00 0.01
-7.8: 0.49 0.11 0.00 0.08 0.01 0.03
-7.6: 0.26 0.04 0.00 0.04 0.00 0.02
-7.4: 0.35 0.05 0.00 0.06 0.00 0.05
-7.2: 0.42 0.06 0.00 0.07 0.00 0.08
-7.0: 0.23 0.02 0.00 0.03 0.00 0.06
-6.8: 0.50 0.01 0.00 0.04 0.00 0.32
-6.6: 1.04 0.03 0.01 0.07 0.00 0.65
-6.4: 1.30 0.04 0.01 0.07 0.00 0.88
-6.2: 0.89 0.04 0.00 0.05 0.00 0.55
-6.0: 0.41 0.03 0.00 0.04 0.00 0.19
-5.8: 0.12 0.01 0.00 0.01 0.00 0.05
-5.4: 0.01 0.00 0.00 0.00 0.00 0.00
-5.2: 0.11 0.00 0.01 0.03 0.00 0.01
-5.0: 0.29 0.00 0.02 0.07 0.00 0.02
-4.8: 0.43 0.00 0.03 0.12 0.00 0.02
-4.6: 0.61 0.00 0.06 0.19 0.00 0.01
-4.4: 0.71 0.00 0.07 0.22 0.01 0.02
-4.2: 0.61 0.00 0.06 0.20 0.00 0.01
-4.0: 0.64 0.00 0.06 0.21 0.00 0.01
-3.8: 0.60 0.00 0.06 0.21 0.00 0.01
-3.6: 0.49 0.00 0.04 0.17 0.00 0.01
-3.4: 0.59 0.00 0.04 0.21 0.00 0.01
-3.2: 0.60 0.00 0.04 0.22 0.00 0.01
-3.0: 0.53 0.00 0.03 0.20 0.00 0.01
-2.8: 0.61 0.00 0.04 0.24 0.00 0.01
-2.6: 0.76 0.00 0.04 0.30 0.00 0.01
-2.4: 0.71 0.00 0.04 0.29 0.00 0.01
-2.2: 0.58 0.00 0.02 0.25 0.00 0.00
-2.0: 0.65 0.00 0.02 0.28 0.00 0.01
-1.8: 0.69 0.00 0.02 0.30 0.00 0.01
-1.6: 0.73 0.00 0.01 0.33 0.00 0.01
-1.4: 0.85 0.00 0.01 0.40 0.00 0.01
-1.2: 0.84 0.00 0.01 0.40 0.00 0.01
-1.0: 0.79 0.00 0.01 0.39 0.00 0.01
-0.8: 0.86 0.00 0.01 0.44 0.00 0.01
-0.6: 0.82 0.00 0.00 0.43 0.00 0.01
-0.4: 0.73 0.00 0.00 0.39 0.00 0.01
-0.2: 0.48 0.00 0.00 0.26 0.00 0.01
0.0: 0.12 0.00 0.00 0.06 0.00 0.00
1.6: 0.03 0.00 0.00 0.01 0.00 0.00
1.8: 0.26 0.00 0.00 0.09 0.01 0.00
2.0: 0.37 0.00 0.01 0.13 0.01 0.00
2.2: 0.33 0.01 0.01 0.10 0.01 0.00
2.4: 0.24 0.01 0.01 0.06 0.01 0.00
2.6: 0.29 0.02 0.01 0.07 0.01 0.00
2.8: 0.34 0.03 0.01 0.07 0.01 0.00
3.0: 0.52 0.06 0.02 0.12 0.02 0.00
3.2: 0.60 0.07 0.02 0.14 0.02 0.00
3.4: 0.60 0.06 0.03 0.13 0.02 0.00
3.6: 0.50 0.04 0.03 0.10 0.02 0.00
3.8: 0.57 0.03 0.04 0.11 0.03 0.00
4.0: 0.48 0.02 0.03 0.08 0.02 0.00
4.2: 0.46 0.01 0.04 0.08 0.02 0.00
4.4: 0.51 0.01 0.05 0.08 0.03 0.00
4.6: 0.60 0.01 0.06 0.09 0.03 0.00
4.8: 0.58 0.01 0.06 0.08 0.03 0.00
5.0: 0.58 0.01 0.06 0.09 0.04 0.00
5.2: 0.58 0.01 0.06 0.09 0.04 0.00
5.4: 0.54 0.01 0.06 0.09 0.03 0.00
5.6: 0.64 0.01 0.07 0.10 0.04 0.00
5.8: 0.73 0.01 0.08 0.12 0.05 0.00
6.0: 0.77 0.01 0.09 0.12 0.05 0.00
6.2: 0.61 0.00 0.07 0.10 0.04 0.00
6.4: 0.53 0.00 0.05 0.08 0.04 0.00
6.6: 0.48 0.00 0.04 0.07 0.04 0.00
6.8: 0.43 0.00 0.02 0.06 0.03 0.00
7.0: 0.39 0.00 0.02 0.04 0.03 0.00
7.2: 0.51 0.00 0.02 0.05 0.05 0.00
7.4: 0.60 0.00 0.02 0.06 0.06 0.00
7.6: 0.65 0.00 0.02 0.07 0.06 0.00
7.8: 0.72 0.00 0.02 0.07 0.07 0.00
8.0: 0.75 0.00 0.02 0.08 0.07 0.00
8.2: 0.71 0.00 0.02 0.07 0.07 0.00
8.4: 0.71 0.00 0.02 0.07 0.07 0.00
8.6: 0.72 0.00 0.02 0.07 0.08 0.00
8.8: 0.74 0.00 0.02 0.07 0.08 0.00
9.0: 0.65 0.00 0.02 0.06 0.07 0.00
9.2: 0.60 0.00 0.02 0.06 0.07 0.00

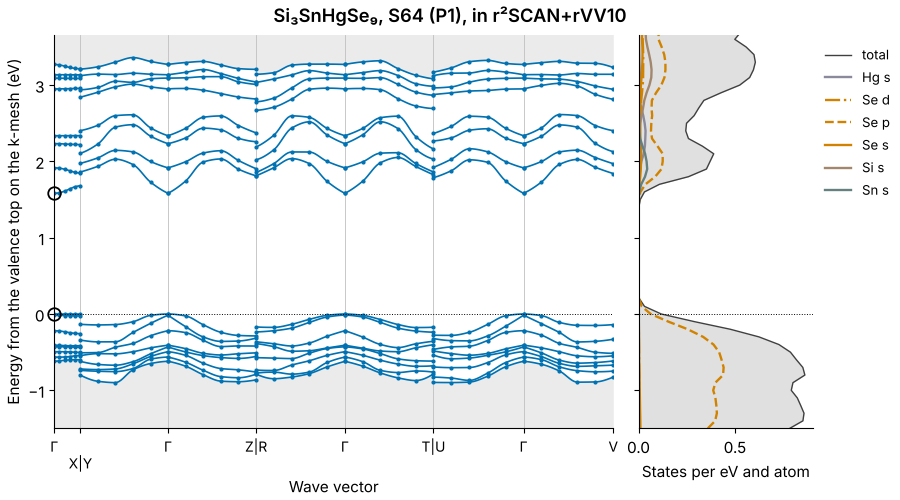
Bands and density of states of S64, in its cell of 28 atoms. The gap is 1.58 eV and direct. The valence top lies at Γ with most weight on Se p, and the conduction bottom at Γ with most on Se p. Dots are calculated levels and lines join them in order of energy; only 16 bands round the valence top were kept, and any others lie in the grey areas. Rings mark the band edges.

S73, an ordered state, has 28 atoms in the cell that was calculated.
Its relaxation, from the learned potential's structure, with the volume in Å³/atom, the pressure in GPa, the largest force in eV/Å and the energy in meV/atom above the last step's:
26.366 +1.28 0.199 +16.74
26.896 +0.84 0.196 +14.43
27.375 +0.18 0.219 +11.93
27.594 0.00 0.191 +11.85
27.584 0.00 0.111 +11.46
27.502 +0.03 0.111 +11.33
27.314 +0.15 0.216 +12.29
27.456 +0.10 0.050 +11.39
27.493 +0.07 0.031 +11.32
27.676 -0.10 0.095 +11.55
27.553 0.00 0.058 +11.27
27.523 +0.04 0.018 +11.28
27.523 -0.03 0.119 +0.60
26.976 +0.29 0.121 +0.63
27.179 +0.08 0.064 +0.13
27.425 -0.08 0.027 +0.06
27.332 -0.02 0.013 0.00
Relaxed:
P1; a 6.700, b 6.728, c 19.565, α 88.4, β 86.3, γ 60.4
Si 0.859 0.417 0.066
Si 0.641 0.074 0.406
Si 0.020 0.047 0.310
Si 0.240 0.083 0.971
Si 0.564 0.084 0.820
Si 0.616 0.762 0.554
Sn 0.283 0.423 0.553
Sn 0.234 0.752 0.824
Hg 0.689 0.644 0.246
Hg 0.205 0.691 0.129
Se 0.597 0.326 0.107
Se 0.796 0.753 0.112
Se 0.216 0.104 0.089
Se 0.971 0.072 0.428
Se 0.637 0.745 0.437
Se 0.306 0.407 0.424
Se 0.673 0.070 0.288
Se 0.093 0.308 0.260
Se 0.286 0.696 0.269
Se 0.908 0.450 0.603
Se 0.293 0.768 0.603
Se 0.627 0.066 0.599
Se 0.573 0.083 0.936
Se 0.237 0.751 0.953
Se 0.916 0.416 0.948
Se 0.580 0.776 0.769
Se 0.253 0.391 0.776
Se 0.881 0.096 0.775
Si has 4 Se at 2.22–2.34 Å; Sn has 4 Se at 2.53–2.57 Å; Hg has 4 Se at 2.56–2.95 Å.
By those neighbours, the Si polyhedra share corners and edges with one another and form isolated groups; no two Sn share an anion; the Hg polyhedra share corners with one another and form chains. All the bonds between cations and anions together form sheets.

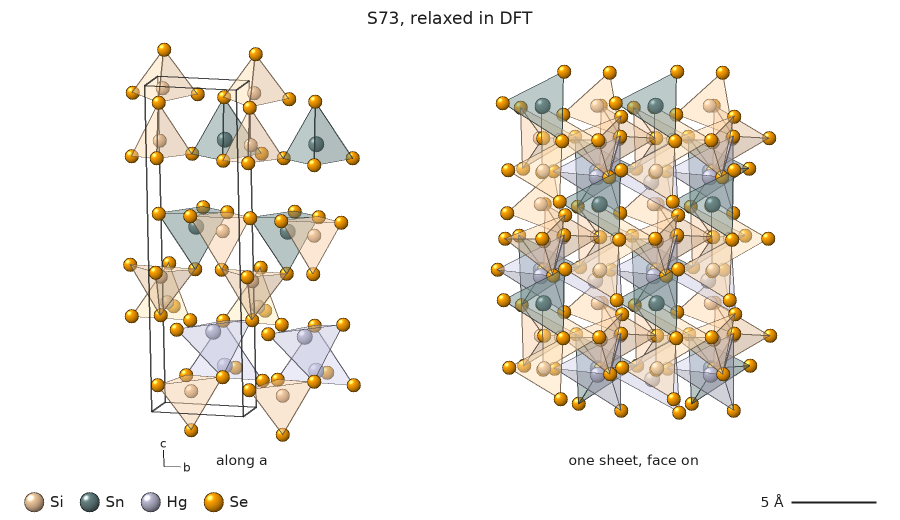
S73, relaxed in DFT, seen along a (left) and as one sheet, face on (right), with its conventional cell outlined. Polyhedra are drawn round Si, Sn and Hg.

Volume 27.33 Å³/atom. Energy +2.9 meV/atom above DFT's lowest, where the learned potential had +6.9 above its own lowest of these.
On the final k-mesh, 4×4×2, the largest force is 0.014 eV/Å.
The gap is 1.57 eV, and direct to within 0.005 eV.
The valence top lies at X, and is 89% Se p and 5% Hg d. Its inverse masses along x, y and z are -0.56, -1.29 and 0.19 per electron mass.
The conduction bottom lies at Γ, and is 50% Se p, 19% Se s, 16% Sn s, 5% Si s and 4% Hg s. Its inverse masses along x, y and z are 3.97, 3.91 and 2.10 per electron mass.
The relaxation and the bands in r²SCAN+rVV10 took 10136 s on 16 CPU cores (AMD EPYC).
In our DFT code, on that code's own k-mesh, r²SCAN without rVV10 gives a gap of 1.61 eV and the hybrid with 15.1% exact exchange 2.42 eV. That share is 1/ε∞, with ε∞ = 6.63 from r²SCAN's linear response for F2-1, since this one's own ε∞ wasn't calculated. Adding the shift gives 2.39 eV.
The bands nearest the valence top, in eV from it:
Γ: -0.65 -0.60 -0.51 -0.47 -0.39 -0.22 -0.01 -0.01 1.57 1.89 2.21 2.37 3.02 3.11 3.16 3.21
X: -0.65 -0.56 -0.54 -0.47 -0.41 -0.26 -0.01 0.00 1.69 1.82 2.19 2.37 3.02 3.07 3.16 3.24
Y: -0.93 -0.82 -0.76 -0.64 -0.51 -0.43 -0.35 -0.14 1.76 1.87 2.23 2.44 2.82 2.92 3.06 3.18
Z: -0.89 -0.77 -0.67 -0.59 -0.39 -0.35 -0.28 -0.20 1.80 1.91 2.02 2.12 2.75 2.82 2.93 3.08
R_2: -0.88 -0.85 -0.68 -0.65 -0.59 -0.41 -0.34 -0.27 1.77 1.95 2.20 2.31 2.83 2.93 3.11 3.20
T_2: -0.86 -0.81 -0.74 -0.64 -0.57 -0.41 -0.34 -0.26 1.77 1.92 2.20 2.32 2.81 2.93 3.14 3.21
U_2: -0.92 -0.75 -0.68 -0.56 -0.39 -0.33 -0.28 -0.20 1.81 1.86 2.07 2.12 2.67 2.86 2.98 3.08
V_2: -0.92 -0.81 -0.70 -0.64 -0.49 -0.44 -0.36 -0.14 1.72 1.91 2.23 2.42 2.80 2.86 3.10 3.23
0.5 of the way from Γ to X: -0.64 -0.60 -0.52 -0.47 -0.40 -0.24 -0.01 0.00 1.62 1.86 2.20 2.37 3.02 3.11 3.14 3.25
0.5 of the way from Y to Γ: -0.89 -0.83 -0.72 -0.62 -0.54 -0.40 -0.33 -0.10 2.00 2.12 2.51 2.66 2.95 3.01 3.12 3.33
0.5 of the way from Γ to Z: -0.82 -0.74 -0.67 -0.51 -0.48 -0.43 -0.16 -0.11 2.03 2.12 2.47 2.70 2.96 3.02 3.16 3.29
0.5 of the way from R_2 to Γ: -0.79 -0.75 -0.68 -0.65 -0.55 -0.42 -0.35 -0.20 2.00 2.14 2.45 2.61 3.01 3.08 3.21 3.32
0.5 of the way from Γ to T_2: -0.83 -0.75 -0.71 -0.62 -0.56 -0.41 -0.33 -0.18 2.00 2.13 2.46 2.61 3.01 3.07 3.23 3.33
0.5 of the way from U_2 to Γ: -0.84 -0.76 -0.66 -0.52 -0.47 -0.45 -0.15 -0.11 2.03 2.11 2.48 2.69 2.96 3.03 3.13 3.30
0.5 of the way from Γ to V_2: -0.92 -0.77 -0.70 -0.63 -0.54 -0.41 -0.33 -0.11 2.02 2.09 2.50 2.65 2.94 3.02 3.11 3.32
The density of states per eV and atom, smeared by 0.1 eV, against the energy in eV from the valence top. An orbital's share counts only what lies in the atoms' spheres. Energies with no states are left out. Columns: total, Si s, Si p, Se s, Se p, Hg d.
-8.0: 0.35 0.07 0.00 0.02 0.06 0.01
-7.8: 0.44 0.10 0.00 0.03 0.08 0.03
-7.6: 0.28 0.05 0.00 0.02 0.05 0.02
-7.4: 0.32 0.05 0.00 0.03 0.05 0.04
-7.2: 0.45 0.06 0.00 0.05 0.07 0.08
-7.0: 0.21 0.02 0.00 0.02 0.03 0.05
-6.8: 0.44 0.01 0.00 0.01 0.03 0.27
-6.6: 1.04 0.03 0.01 0.04 0.07 0.66
-6.4: 1.31 0.04 0.01 0.04 0.07 0.89
-6.2: 0.94 0.04 0.00 0.05 0.06 0.58
-6.0: 0.42 0.03 0.00 0.04 0.04 0.19
-5.8: 0.13 0.01 0.00 0.01 0.01 0.05
-5.2: 0.12 0.00 0.01 0.00 0.03 0.01
-5.0: 0.33 0.00 0.02 0.01 0.09 0.02
-4.8: 0.48 0.00 0.04 0.01 0.14 0.02
-4.6: 0.59 0.00 0.06 0.01 0.18 0.01
-4.4: 0.72 0.00 0.07 0.02 0.23 0.02
-4.2: 0.59 0.00 0.05 0.01 0.19 0.01
-4.0: 0.55 0.00 0.05 0.01 0.18 0.01
-3.8: 0.61 0.00 0.06 0.01 0.21 0.01
-3.6: 0.44 0.00 0.04 0.01 0.16 0.01
-3.4: 0.55 0.00 0.04 0.01 0.20 0.01
-3.2: 0.62 0.00 0.04 0.01 0.23 0.01
-3.0: 0.62 0.00 0.04 0.01 0.24 0.01
-2.8: 0.63 0.00 0.04 0.02 0.25 0.01
-2.6: 0.81 0.00 0.05 0.02 0.32 0.01
-2.4: 0.71 0.00 0.03 0.02 0.29 0.01
-2.2: 0.63 0.00 0.03 0.01 0.27 0.01
-2.0: 0.55 0.00 0.02 0.01 0.24 0.01
-1.8: 0.65 0.00 0.02 0.01 0.28 0.01
-1.6: 0.71 0.00 0.01 0.01 0.32 0.01
-1.4: 0.92 0.00 0.01 0.01 0.43 0.01
-1.2: 0.84 0.00 0.01 0.01 0.40 0.01
-1.0: 0.81 0.00 0.01 0.01 0.40 0.01
-0.8: 0.87 0.00 0.01 0.01 0.44 0.01
-0.6: 0.79 0.00 0.00 0.00 0.42 0.01
-0.4: 0.70 0.00 0.00 0.00 0.37 0.01
-0.2: 0.47 0.00 0.00 0.00 0.25 0.01
0.0: 0.12 0.00 0.00 0.00 0.06 0.00
1.6: 0.05 0.00 0.00 0.00 0.02 0.00
1.8: 0.29 0.00 0.00 0.01 0.10 0.00
2.0: 0.32 0.00 0.01 0.01 0.11 0.00
2.2: 0.34 0.01 0.01 0.01 0.10 0.00
2.4: 0.23 0.01 0.01 0.01 0.06 0.00
2.6: 0.28 0.02 0.01 0.01 0.07 0.00
2.8: 0.40 0.04 0.01 0.01 0.09 0.00
3.0: 0.53 0.06 0.02 0.01 0.12 0.00
3.2: 0.54 0.06 0.02 0.02 0.12 0.00
3.4: 0.57 0.05 0.03 0.02 0.12 0.00
3.6: 0.51 0.03 0.03 0.02 0.10 0.00
3.8: 0.60 0.03 0.04 0.02 0.11 0.00
4.0: 0.47 0.02 0.03 0.02 0.08 0.00
4.2: 0.51 0.01 0.04 0.02 0.08 0.00
4.4: 0.56 0.01 0.05 0.02 0.09 0.00
4.6: 0.60 0.01 0.06 0.02 0.09 0.00
4.8: 0.58 0.01 0.06 0.02 0.09 0.00
5.0: 0.57 0.01 0.06 0.02 0.09 0.00
5.2: 0.61 0.01 0.06 0.02 0.09 0.00
5.4: 0.56 0.01 0.06 0.02 0.09 0.00
5.6: 0.66 0.01 0.07 0.02 0.11 0.00
5.8: 0.67 0.01 0.07 0.02 0.11 0.00
6.0: 0.61 0.01 0.07 0.01 0.10 0.00

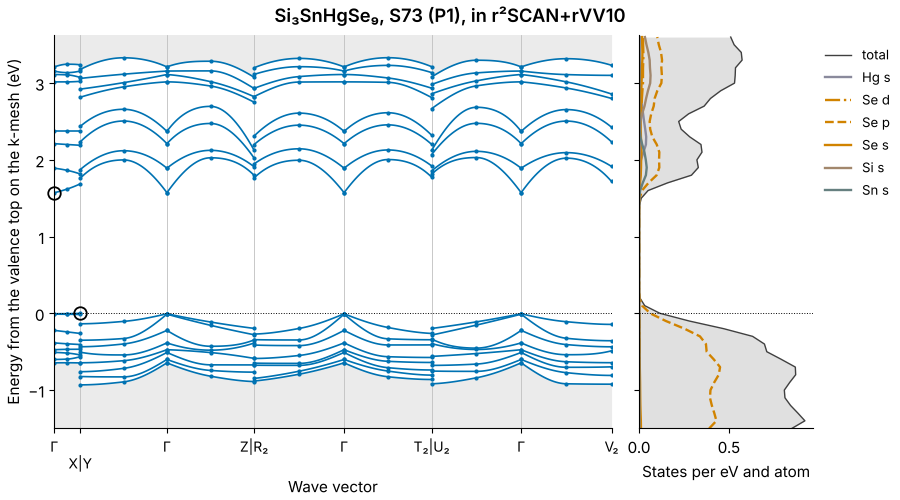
Bands and density of states of S73, in its cell of 28 atoms. The gap is 1.57 eV and direct to within 0.005 eV. The valence top lies at X with most weight on Se p, and the conduction bottom at Γ with most on Se p. Dots are calculated levels and lines join them in order of energy; only 16 bands round the valence top were kept, and any others lie in the grey areas. Rings mark the band edges.

S74, an ordered state, has 28 atoms in the cell that was calculated.
Its relaxation, from the learned potential's structure, with the volume in Å³/atom, the pressure in GPa, the largest force in eV/Å and the energy in meV/atom above the last step's:
26.300 +1.31 0.222 +18.12
26.829 +0.91 0.218 +15.71
27.076 +0.54 0.150 +13.20
27.407 +0.04 0.180 +11.76
27.543 -0.06 0.063 +11.50
27.544 -0.01 0.088 +11.61
27.506 +0.05 0.061 +11.46
27.496 +0.04 0.092 +11.50
27.491 +0.06 0.102 +11.51
27.540 -0.04 0.113 +11.57
27.514 +0.03 0.067 +11.43
27.528 +0.04 0.086 +11.48
27.512 +0.05 0.025 +11.38
27.512 -0.03 0.122 +0.60
26.964 +0.32 0.122 +0.54
27.236 +0.05 0.054 0.00
27.313 -0.05 0.027 +0.04
27.228 +0.02 0.029 0.00
Relaxed:
P1; a 6.691, b 6.735, c 19.762, α 81.2, β 82.1, γ 60.3
Si 0.917 0.443 0.893
Si 0.157 0.591 0.555
Si 0.304 0.142 0.798
Si 0.541 0.596 0.459
Si 0.590 0.387 0.044
Si 0.560 0.961 0.308
Sn 0.889 0.306 0.309
Sn 0.920 0.720 0.041
Hg 0.962 0.888 0.735
Hg 0.484 0.974 0.620
Se 0.080 0.315 0.605
Se 0.889 0.931 0.595
Se 0.503 0.562 0.577
Se 0.918 0.768 0.911
Se 0.240 0.102 0.916
Se 0.581 0.433 0.928
Se 0.370 0.820 0.753
Se 0.947 0.463 0.775
Se 0.568 0.246 0.758
Se 0.904 0.065 0.087
Se 0.272 0.359 0.090
Se 0.574 0.674 0.097
Se 0.549 0.934 0.425
Se 0.880 0.273 0.439
Se 0.214 0.601 0.437
Se 0.546 0.302 0.266
Se 0.879 0.682 0.255
Se 0.259 0.966 0.264
Si has 4 Se at 2.22–2.34 Å; Sn has 4 Se at 2.53–2.57 Å; Hg has 4 Se at 2.56–2.96 Å.
By those neighbours, the Si polyhedra share corners and edges with one another and form isolated groups; no two Sn share an anion; the Hg polyhedra share corners with one another and form chains. All the bonds between cations and anions together form sheets.

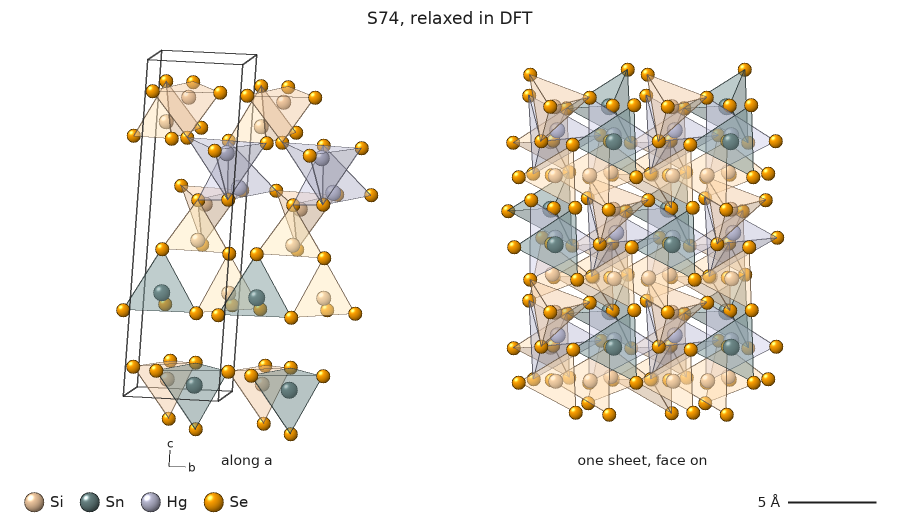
S74, relaxed in DFT, seen along a (left) and as one sheet, face on (right), with its conventional cell outlined. Polyhedra are drawn round Si, Sn and Hg.

Volume 27.23 Å³/atom. Energy +1.8 meV/atom above DFT's lowest, where the learned potential had +6.9 above its own lowest of these.
On the final k-mesh, 4×4×2, the largest force is 0.032 eV/Å.
The gap is 1.58 eV, and direct.
The valence top lies at Γ, and is 89% Se p and 5% Hg d. Its inverse masses along x, y and z are -0.82, -1.73 and 0.17 per electron mass.
The conduction bottom lies at Γ, and is 50% Se p, 19% Se s, 17% Sn s, 5% Si s and 4% Hg s. Its inverse masses along x, y and z are 3.96, 3.95 and 2.10 per electron mass.
The relaxation and the bands in r²SCAN+rVV10 took 13532 s on 16 CPU cores (Intel(R) Xeon(R) Processor).
In our DFT code, on that code's own k-mesh, r²SCAN without rVV10 gives a gap of 1.62 eV and the hybrid with 15.1% exact exchange 2.44 eV. That share is 1/ε∞, with ε∞ = 6.63 from r²SCAN's linear response for F2-1, since this one's own ε∞ wasn't calculated. Adding the shift gives 2.40 eV.
The bands nearest the valence top, in eV from it:
Γ: -0.58 -0.51 -0.50 -0.41 -0.38 -0.18 -0.01 0.00 1.58 1.93 2.22 2.37 2.97 3.10 3.20 3.25
X: -0.80 -0.76 -0.66 -0.58 -0.37 -0.30 -0.25 -0.18 1.84 1.88 2.05 2.16 2.68 2.88 3.09 3.12
Y: -0.60 -0.56 -0.48 -0.41 -0.36 -0.23 -0.02 -0.01 1.70 1.84 2.21 2.37 2.99 3.06 3.21 3.27
Z: -0.84 -0.76 -0.69 -0.60 -0.50 -0.41 -0.33 -0.12 1.79 1.89 2.25 2.46 2.84 2.97 3.12 3.21
R: -0.88 -0.77 -0.68 -0.59 -0.58 -0.39 -0.34 -0.24 1.81 1.94 2.25 2.33 2.85 2.94 3.06 3.27
T: -0.83 -0.75 -0.65 -0.56 -0.48 -0.42 -0.34 -0.12 1.78 1.88 2.25 2.47 2.79 3.00 3.12 3.29
U: -0.91 -0.86 -0.71 -0.58 -0.52 -0.39 -0.33 -0.25 1.82 1.95 2.25 2.31 2.84 2.94 3.12 3.19
V: -0.81 -0.74 -0.66 -0.54 -0.37 -0.31 -0.26 -0.18 1.80 1.96 2.05 2.15 2.69 2.84 3.07 3.17
0.5 of the way from Γ to X: -0.83 -0.72 -0.64 -0.52 -0.44 -0.40 -0.15 -0.11 2.06 2.14 2.49 2.67 2.93 3.07 3.22 3.31
0.5 of the way from Y to Γ: -0.60 -0.53 -0.48 -0.41 -0.37 -0.21 -0.01 0.00 1.63 1.89 2.21 2.37 2.98 3.08 3.20 3.27
0.5 of the way from Γ to Z: -0.86 -0.72 -0.65 -0.59 -0.50 -0.41 -0.31 -0.10 2.02 2.18 2.51 2.67 2.96 3.06 3.12 3.40
0.5 of the way from R to Γ: -0.81 -0.73 -0.66 -0.59 -0.52 -0.41 -0.31 -0.18 2.04 2.15 2.47 2.62 2.95 3.09 3.24 3.34
0.5 of the way from Γ to T: -0.84 -0.72 -0.62 -0.58 -0.50 -0.39 -0.31 -0.11 2.03 2.16 2.51 2.67 2.93 3.09 3.15 3.37
0.5 of the way from U to Γ: -0.83 -0.71 -0.69 -0.59 -0.52 -0.40 -0.30 -0.18 2.04 2.15 2.47 2.62 2.97 3.08 3.24 3.33
0.5 of the way from Γ to V: -0.82 -0.71 -0.63 -0.53 -0.45 -0.42 -0.14 -0.12 2.06 2.14 2.49 2.68 2.92 3.06 3.21 3.30
The density of states per eV and atom, smeared by 0.1 eV, against the energy in eV from the valence top. An orbital's share counts only what lies in the atoms' spheres. Energies with no states are left out. Columns: total, Si s, Si p, Se p, Hg d.
-8.0: 0.31 0.06 0.00 0.05 0.01
-7.8: 0.49 0.11 0.00 0.08 0.03
-7.6: 0.27 0.05 0.00 0.05 0.02
-7.4: 0.33 0.05 0.00 0.05 0.04
-7.2: 0.43 0.06 0.00 0.07 0.08
-7.0: 0.24 0.03 0.00 0.03 0.06
-6.8: 0.42 0.01 0.00 0.03 0.26
-6.6: 1.03 0.03 0.01 0.07 0.64
-6.4: 1.30 0.03 0.01 0.07 0.88
-6.2: 0.97 0.04 0.00 0.06 0.61
-6.0: 0.43 0.03 0.00 0.04 0.20
-5.8: 0.14 0.01 0.00 0.01 0.06
-5.2: 0.09 0.00 0.00 0.02 0.01
-5.0: 0.29 0.00 0.02 0.07 0.02
-4.8: 0.41 0.00 0.03 0.12 0.02
-4.6: 0.59 0.00 0.06 0.18 0.01
-4.4: 0.70 0.00 0.07 0.22 0.02
-4.2: 0.65 0.00 0.06 0.21 0.01
-4.0: 0.63 0.00 0.06 0.21 0.01
-3.8: 0.61 0.00 0.06 0.21 0.01
-3.6: 0.49 0.00 0.04 0.17 0.01
-3.4: 0.55 0.00 0.04 0.19 0.01
-3.2: 0.63 0.00 0.04 0.23 0.01
-3.0: 0.55 0.00 0.03 0.21 0.01
-2.8: 0.58 0.00 0.03 0.23 0.01
-2.6: 0.76 0.00 0.04 0.31 0.01
-2.4: 0.70 0.00 0.04 0.29 0.01
-2.2: 0.58 0.00 0.03 0.25 0.01
-2.0: 0.65 0.00 0.02 0.28 0.01
-1.8: 0.68 0.00 0.02 0.30 0.01
-1.6: 0.69 0.00 0.01 0.31 0.01
-1.4: 0.88 0.00 0.01 0.41 0.01
-1.2: 0.87 0.00 0.01 0.42 0.01
-1.0: 0.79 0.00 0.01 0.38 0.01
-0.8: 0.83 0.00 0.01 0.42 0.01
-0.6: 0.82 0.00 0.00 0.43 0.01
-0.4: 0.73 0.00 0.00 0.39 0.01
-0.2: 0.52 0.00 0.00 0.28 0.01
0.0: 0.13 0.00 0.00 0.07 0.00
0.2: 0.01 0.00 0.00 0.00 0.00
1.6: 0.03 0.00 0.00 0.01 0.00
1.8: 0.27 0.00 0.00 0.09 0.00
2.0: 0.32 0.00 0.00 0.11 0.00
2.2: 0.37 0.01 0.01 0.11 0.00
2.4: 0.24 0.01 0.01 0.06 0.00
2.6: 0.28 0.02 0.01 0.07 0.00
2.8: 0.34 0.03 0.01 0.07 0.00
3.0: 0.49 0.05 0.02 0.11 0.00
3.2: 0.59 0.07 0.02 0.14 0.00
3.4: 0.58 0.06 0.02 0.13 0.00
3.6: 0.58 0.05 0.03 0.12 0.00
3.8: 0.56 0.03 0.03 0.10 0.00
4.0: 0.49 0.02 0.03 0.08 0.00
4.2: 0.48 0.01 0.04 0.08 0.00
4.4: 0.51 0.01 0.05 0.08 0.00
4.6: 0.57 0.01 0.05 0.09 0.00
4.8: 0.58 0.01 0.06 0.09 0.00
5.0: 0.57 0.01 0.06 0.09 0.00
5.2: 0.57 0.01 0.06 0.09 0.00
5.4: 0.55 0.01 0.06 0.09 0.00
5.6: 0.66 0.01 0.07 0.11 0.00
5.8: 0.74 0.01 0.08 0.12 0.00

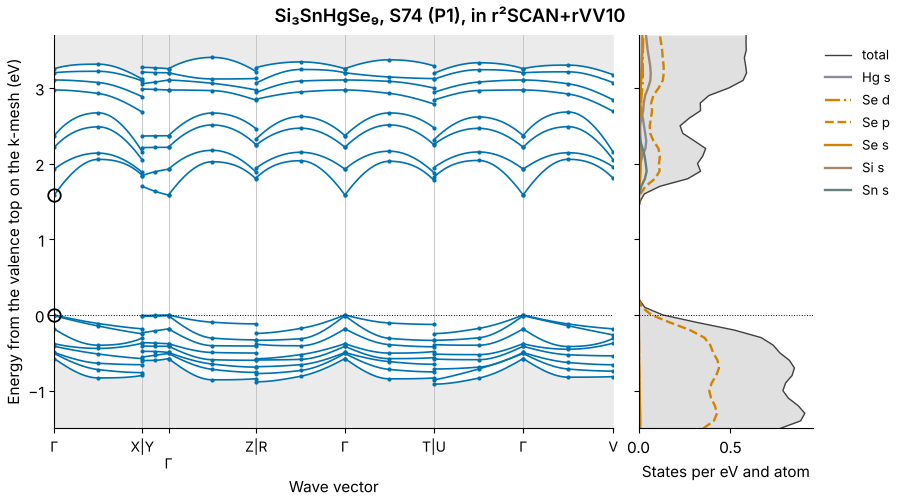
Bands and density of states of S74, in its cell of 28 atoms. The gap is 1.58 eV and direct. The valence top lies at Γ with most weight on Se p, and the conduction bottom at Γ with most on Se p. Dots are calculated levels and lines join them in order of energy; only 16 bands round the valence top were kept, and any others lie in the grey areas. Rings mark the band edges.
